# The electronic structure of MnSnOF6, state by state

The nominal charges in MnSnOF6 are Mn +4, Sn +4, O -2 and F -1. A search with a learned interatomic potential found its low states, of which a few were chosen to stand for the rest. The states were relaxed in DFT (VASP 6.6.1, r²SCAN+rVV10, PAW, a cutoff of 600 eV, no spin-orbit coupling and no U), keeping their symmetry. They were picked by the potential's energies, as the lowest states of the close polymorphs and of some unlike ones, so some low states are left out. The relaxations used a coarser k-mesh than the final energies and bands. Spins started parallel, so other magnetic orders weren't tried here. A structure is given by its space group, its conventional cell in Å and degrees, and one atom of each site, with its Wyckoff position and fractional coordinates. Wave vectors and meshes refer to the primitive cell that was calculated, which isn't always the one printed. An atom's neighbours are those within 1.2 times the distance of its nearest, with each distance scaled by the two atoms' covalent radii, and any within the sum of those radii.

S1, an ordered state, has 36 atoms in the cell that was calculated.
Its relaxation, from the learned potential's structure, with the volume in Å³/atom, the pressure in GPa, the largest force in eV/Å and the energy in meV/atom above the last step's:
15.425 +1.52 0.521 +3.17
15.735 +0.15 0.505 +3.93
15.474 +0.13 0.067 +0.07
15.464 -0.02 0.191 +0.64
15.467 +0.10 0.014 0.00
Relaxed:
P1; a 5.960, b 8.123, c 11.880, α 90.0, β 75.5, γ 90.0
Mn 0.686 0.980 0.620
Mn 0.306 0.480 0.380
Mn 0.068 0.480 0.858
Mn 0.925 0.980 0.142
Sn 0.307 0.980 0.379
Sn 0.686 0.480 0.621
Sn 0.067 0.980 0.859
Sn 0.926 0.480 0.141
O 0.521 0.234 0.948
O 0.523 0.726 0.948
O 0.469 0.225 0.053
O 0.470 0.734 0.052
F 0.134 0.976 0.258
F 0.391 0.481 0.742
F 0.601 0.978 0.258
F 0.858 0.483 0.743
F 0.507 0.476 0.502
F 0.486 0.984 0.498
F 0.623 0.481 0.256
F 0.880 0.977 0.744
F 0.790 0.981 0.992
F 0.922 0.724 0.145
F 0.070 0.223 0.853
F 0.113 0.483 0.256
F 0.203 0.480 0.008
F 0.211 0.981 0.992
F 0.687 0.237 0.623
F 0.307 0.737 0.384
F 0.924 0.237 0.147
F 0.369 0.978 0.744
F 0.069 0.736 0.856
F 0.782 0.479 0.008
F 0.985 0.478 0.503
F 0.008 0.982 0.498
F 0.686 0.723 0.617
F 0.305 0.223 0.378
Mn has 6 F at 2.07–2.14 Å; Sn has 6 F at 1.97–1.98 Å; O–O contacts of 1.21 Å.
By those neighbours, no two Mn share an anion; no two Sn share an anion. All the bonds between cations and anions together form isolated groups and a three-dimensional network.

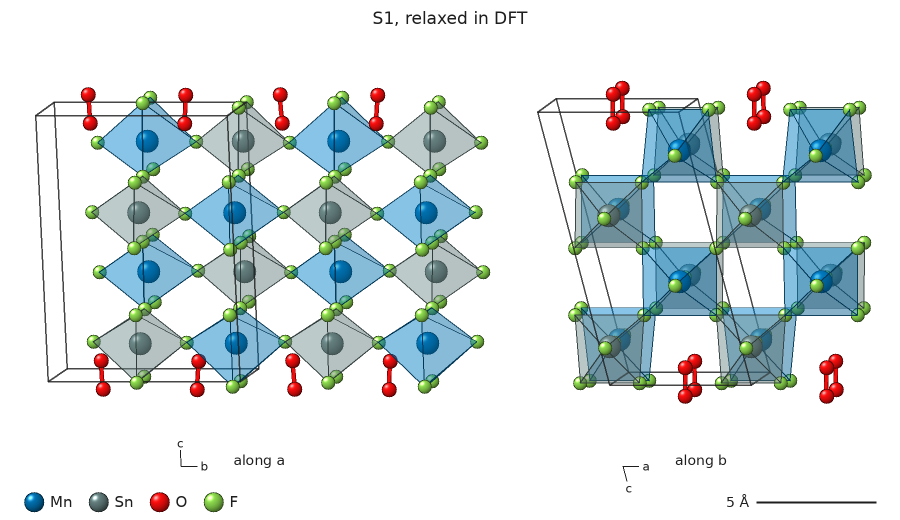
S1, relaxed in DFT, seen along a (left) and along b (right), with its conventional cell outlined. Polyhedra are drawn round Mn and Sn.

Volume 15.47 Å³/atom. Energy +5.6 meV/atom above DFT's lowest, where the learned potential had 0.0 above its own lowest of these.
On the final k-mesh, 4×3×2, the largest force is 0.018 eV/Å.
The gap is 2.02 eV, and the smallest direct one 2.03 eV.
The valence top lies at k = (0.250, 0.000, 0.500) in the calculated cell's axes in the up spin, and is 78% Mn d and 18% F p. Its inverse masses along x, y and z are 0.15, 0.47 and 0.21 per electron mass.
The conduction bottom lies at k = (0.000, 0.000, 0.000) in the calculated cell's axes in the up spin, and is 44% Sn s, 21% F p, 20% F s and 11% Mn s. Its inverse masses along x, y and z are 1.85, 1.66 and 1.41 per electron mass.
The net moment's size is 24.00 μB for the 36 atoms, with O 0.86, Mn 4.49 and Sn 0.04 to 0.05 in the atoms' spheres.
The relaxation and the bands in r²SCAN+rVV10 took 6015 s on 16 CPU cores (AMD EPYC).
The density of states per eV and atom, smeared by 0.1 eV, against the energy in eV from the valence top. An orbital's share counts only what lies in the atoms' spheres. Energies with no states are left out. Columns: total, O p, F p, Mn d, Sn s, Sn p, Sn d, up, down.
-8.0: 0.10 0.07 0.01 0.00 0.00 0.00 0.00 0.10 0.00
-7.8: 0.42 0.31 0.02 0.00 0.00 0.00 0.00 0.42 0.00
-7.6: 0.39 0.23 0.08 0.00 0.00 0.01 0.00 0.39 0.00
-7.4: 0.47 0.03 0.29 0.01 0.00 0.05 0.00 0.36 0.12
-7.2: 0.71 0.00 0.48 0.03 0.00 0.08 0.00 0.42 0.29
-7.0: 0.71 0.00 0.49 0.02 0.00 0.08 0.00 0.31 0.40
-6.8: 0.84 0.03 0.56 0.01 0.00 0.09 0.00 0.34 0.50
-6.6: 0.69 0.15 0.35 0.01 0.00 0.06 0.00 0.15 0.53
-6.4: 0.11 0.04 0.04 0.00 0.00 0.01 0.00 0.00 0.10
-6.2: 0.01 0.00 0.01 0.00 0.00 0.00 0.00 0.01 0.00
-6.0: 0.17 0.02 0.10 0.01 0.00 0.00 0.01 0.10 0.07
-5.8: 0.62 0.08 0.36 0.03 0.00 0.00 0.03 0.35 0.27
-5.6: 1.12 0.08 0.71 0.04 0.00 0.00 0.05 0.75 0.37
-5.4: 1.64 0.06 1.13 0.04 0.00 0.00 0.07 0.82 0.82
-5.2: 1.52 0.03 1.09 0.04 0.00 0.00 0.05 0.68 0.84
-5.0: 1.30 0.03 0.96 0.02 0.00 0.00 0.03 0.52 0.78
-4.8: 1.45 0.03 1.10 0.02 0.00 0.00 0.03 0.73 0.72
-4.6: 1.87 0.02 1.47 0.02 0.00 0.00 0.02 0.95 0.92
-4.4: 2.17 0.02 1.75 0.01 0.00 0.00 0.01 1.02 1.15
-4.2: 1.70 0.02 1.39 0.01 0.00 0.00 0.01 0.79 0.91
-4.0: 1.40 0.02 1.16 0.01 0.00 0.00 0.01 0.71 0.69
-3.8: 0.80 0.02 0.65 0.00 0.00 0.00 0.00 0.33 0.47
-3.6: 0.31 0.03 0.23 0.00 0.00 0.00 0.00 0.02 0.29
-3.4: 0.04 0.01 0.03 0.00 0.00 0.00 0.00 0.00 0.04
-1.6: 0.05 0.00 0.00 0.04 0.00 0.00 0.00 0.05 0.00
-1.4: 0.73 0.00 0.06 0.61 0.00 0.00 0.00 0.73 0.00
-1.2: 0.83 0.00 0.07 0.69 0.00 0.00 0.00 0.83 0.00
-1.0: 0.17 0.06 0.01 0.07 0.00 0.00 0.00 0.17 0.00
-0.8: 0.51 0.33 0.01 0.08 0.00 0.00 0.00 0.51 0.00
-0.6: 0.23 0.05 0.01 0.13 0.00 0.00 0.00 0.23 0.00
-0.4: 0.22 0.00 0.03 0.18 0.00 0.00 0.00 0.22 0.00
-0.2: 0.42 0.00 0.06 0.33 0.00 0.01 0.00 0.42 0.00
0.0: 0.20 0.00 0.03 0.15 0.00 0.00 0.00 0.20 0.00
0.2: 0.01 0.00 0.00 0.01 0.00 0.00 0.00 0.01 0.00
2.2: 0.01 0.01 0.00 0.00 0.00 0.00 0.00 0.01 0.01
2.4: 0.27 0.18 0.01 0.00 0.01 0.00 0.00 0.02 0.25
2.6: 0.32 0.21 0.01 0.00 0.01 0.00 0.00 0.03 0.29
2.8: 0.09 0.01 0.01 0.00 0.02 0.00 0.00 0.04 0.05
3.0: 0.12 0.00 0.02 0.01 0.03 0.00 0.00 0.03 0.09
3.2: 0.17 0.00 0.04 0.02 0.05 0.00 0.00 0.02 0.16
3.4: 0.21 0.00 0.05 0.02 0.06 0.00 0.00 0.07 0.15
3.6: 0.22 0.00 0.06 0.01 0.06 0.00 0.00 0.12 0.10
3.8: 0.10 0.00 0.03 0.00 0.03 0.00 0.00 0.09 0.01
4.0: 0.07 0.00 0.02 0.00 0.02 0.00 0.00 0.07 0.00
4.2: 0.19 0.00 0.02 0.11 0.02 0.00 0.00 0.06 0.13
4.4: 0.94 0.00 0.03 0.78 0.00 0.00 0.00 0.01 0.94
4.6: 0.58 0.00 0.02 0.48 0.00 0.00 0.00 0.00 0.58
4.8: 0.02 0.00 0.00 0.02 0.00 0.00 0.00 0.00 0.02
5.2: 0.08 0.00 0.00 0.06 0.00 0.00 0.00 0.00 0.08
5.4: 0.46 0.00 0.02 0.38 0.00 0.01 0.00 0.00 0.46
5.6: 0.34 0.00 0.02 0.26 0.00 0.01 0.00 0.00 0.34
5.8: 0.15 0.00 0.02 0.08 0.00 0.01 0.00 0.03 0.12
6.0: 0.12 0.00 0.02 0.04 0.00 0.01 0.00 0.05 0.07
6.2: 0.14 0.00 0.02 0.03 0.01 0.01 0.00 0.10 0.05
6.4: 0.16 0.00 0.02 0.01 0.01 0.01 0.00 0.10 0.06
6.6: 0.21 0.00 0.03 0.00 0.01 0.02 0.00 0.13 0.08
6.8: 0.20 0.00 0.03 0.01 0.01 0.01 0.00 0.08 0.12
7.0: 0.16 0.00 0.02 0.00 0.01 0.01 0.00 0.06 0.10
7.2: 0.16 0.00 0.02 0.00 0.00 0.01 0.00 0.05 0.11
7.4: 0.14 0.00 0.02 0.00 0.00 0.01 0.00 0.07 0.07
7.6: 0.24 0.00 0.03 0.00 0.00 0.02 0.00 0.16 0.08
7.8: 0.23 0.00 0.03 0.00 0.00 0.02 0.00 0.14 0.09
8.0: 0.26 0.00 0.03 0.00 0.00 0.03 0.00 0.14 0.12
8.2: 0.35 0.00 0.04 0.00 0.00 0.05 0.00 0.21 0.14
8.4: 0.29 0.00 0.03 0.00 0.00 0.05 0.00 0.14 0.15
8.6: 0.36 0.00 0.04 0.00 0.00 0.07 0.00 0.17 0.19
8.8: 0.34 0.00 0.04 0.00 0.00 0.06 0.00 0.19 0.15
9.0: 0.31 0.00 0.04 0.00 0.00 0.06 0.00 0.18 0.13
9.2: 0.37 0.00 0.05 0.01 0.00 0.08 0.00 0.17 0.20
9.4: 0.36 0.00 0.05 0.01 0.00 0.08 0.00 0.17 0.19
9.6: 0.32 0.01 0.04 0.00 0.00 0.06 0.00 0.15 0.17
9.8: 0.31 0.01 0.04 0.00 0.00 0.06 0.00 0.13 0.18
10.0: 0.28 0.01 0.03 0.00 0.00 0.05 0.00 0.18 0.10
10.2: 0.26 0.01 0.03 0.00 0.00 0.04 0.00 0.13 0.13
10.4: 0.29 0.01 0.04 0.00 0.00 0.05 0.00 0.17 0.12

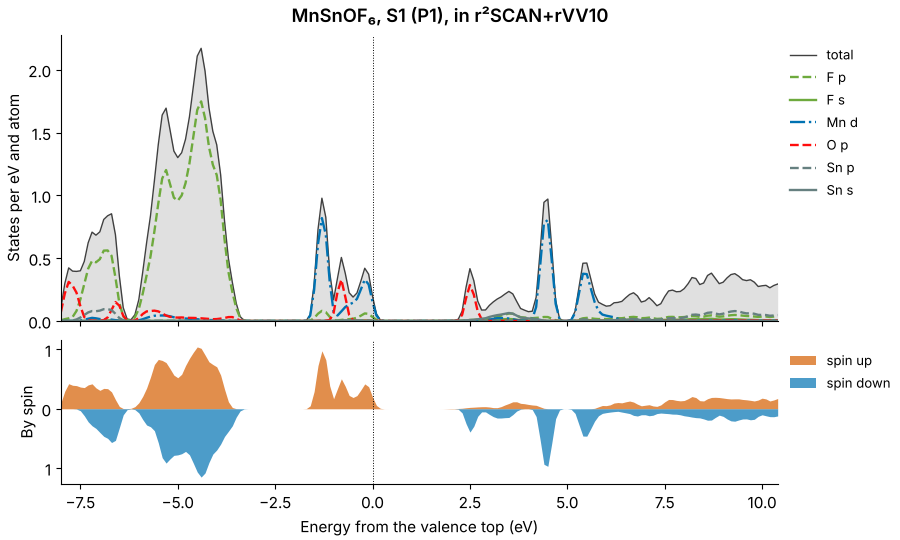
Density of states of S1, smeared by 0.1 eV. The gap on the k-mesh is 2.02 eV. The valence top has most weight on Mn d, and the conduction bottom on Sn s. No bands along a path were calculated for this cell of 36 atoms.

S2, an ordered state of polymorph S3, has 18 atoms in the cell that was calculated.
Its relaxation, from the learned potential's structure, with the volume in Å³/atom, the pressure in GPa, the largest force in eV/Å and the energy in meV/atom above the last step's:
14.227 +1.51 0.513 +3.41
13.944 +1.90 0.504 +2.76
14.058 -0.18 0.048 +0.11
14.103 +0.17 0.031 +0.02
14.091 -0.05 0.004 -0.04
14.032 +0.03 0.018 0.00
Relaxed:
Cm; a 9.430, b 5.593, c 9.579, α 90.0, β 91.2, γ 90.0
Mn 2a 0.006 0.000 0.739
Mn 2a 0.341 0.000 0.239
Sn 2a 0.674 0.000 0.990
Sn 2a 0.673 0.000 0.487
O 2a 0.307 0.000 0.811
O 2a 0.372 0.000 0.703
F 4b 0.558 0.748 0.899
F 4b 0.722 0.251 0.352
F 4b 0.622 0.750 0.623
F 4b 0.292 0.749 0.082
F 2a 0.474 0.000 0.417
F 2a 0.805 0.000 0.831
F 2a 0.871 0.000 0.559
F 2a 0.543 0.000 0.148
Mn has 6 F at 2.10–2.12 Å; Sn has 6 F at 1.97–1.98 Å; O–O contacts of 1.21 Å.
By those neighbours, no two Mn share an anion; no two Sn share an anion. All the bonds between cations and anions together form isolated groups and a three-dimensional network.

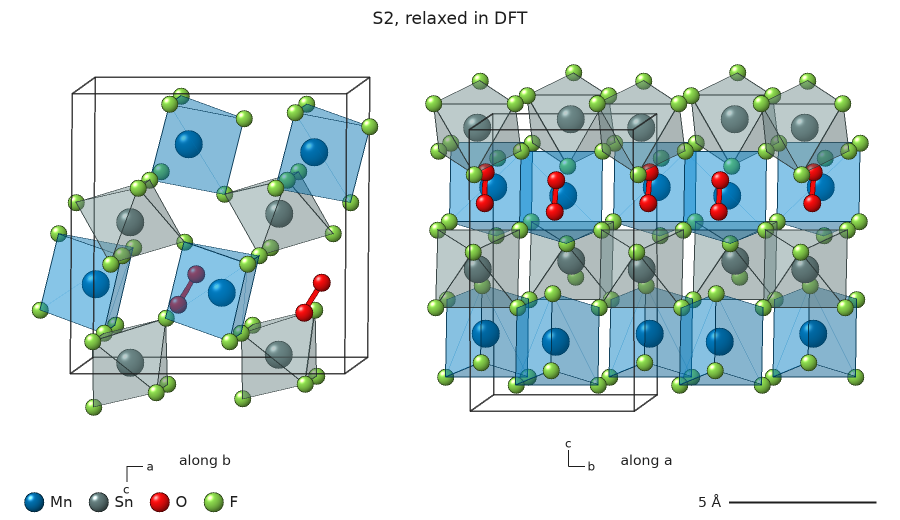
S2, relaxed in DFT, seen along b (left) and along a (right), with its conventional cell outlined. Polyhedra are drawn round Mn and Sn.

Volume 14.03 Å³/atom. Energy 0.0 meV/atom above DFT's lowest, where the learned potential had +3.8 above its own lowest of these.
On the final k-mesh, 5×5×3, the largest force is 0.018 eV/Å.
The gap is 1.96 eV, and the smallest direct one 2.51 eV.
The valence top lies at Y_2 in the up spin, and is 79% Mn d and 18% F p. Its inverse masses along x, y and z are 0.00, 0.23 and 0.24 per electron mass.
The conduction bottom lies at Y_2 in the down spin, and is 95% O p. Its inverse masses along x, y and z are 0.18, 0.09 and 0.02 per electron mass.
The net moment's size is 12.00 μB for the 18 atoms, with O 0.86 to 0.88 and Mn 4.49 in the atoms' spheres.
The relaxation and the bands in r²SCAN+rVV10 took 3576 s on 16 CPU cores (AMD EPYC).
The bands nearest the valence top, in eV from it, for the up spin:
Γ: -0.81 -0.79 -0.78 -0.74 -0.33 -0.30 -0.04 -0.01 2.51 3.96 5.95 7.78 8.76 9.04 9.11 9.22
C: -0.90 -0.84 -0.80 -0.74 -0.56 -0.24 -0.15 -0.07 4.21 4.99 6.63 6.82 7.71 8.54 8.67 8.77
C_2: -0.90 -0.84 -0.80 -0.74 -0.56 -0.24 -0.15 -0.07 4.21 4.99 6.63 6.82 7.71 8.54 8.67 8.77
Y_2: -0.87 -0.84 -0.78 -0.68 -0.53 -0.23 -0.22 0.00 3.97 4.86 6.17 7.45 7.84 8.28 8.88 8.97
M_2: -0.87 -0.80 -0.75 -0.73 -0.48 -0.32 -0.14 -0.06 4.34 4.42 6.45 6.89 7.83 8.94 9.15 9.20
D: -0.90 -0.84 -0.80 -0.74 -0.45 -0.38 -0.15 -0.06 4.56 4.61 6.79 7.02 7.06 8.68 8.94 9.21
D_2: -0.90 -0.84 -0.80 -0.74 -0.45 -0.38 -0.15 -0.06 4.56 4.61 6.79 7.02 7.06 8.68 8.94 9.21
A: -0.82 -0.79 -0.77 -0.73 -0.23 -0.20 -0.13 -0.10 3.02 3.20 6.58 7.40 8.83 8.94 9.43 9.44
L_2: -0.88 -0.85 -0.80 -0.76 -0.43 -0.35 -0.16 -0.08 4.37 4.44 6.40 6.99 7.80 8.97 9.10 9.21
V_2: -0.91 -0.87 -0.80 -0.74 -0.52 -0.25 -0.22 -0.01 3.99 4.88 6.14 7.44 7.95 8.17 8.94 9.15
0.5 of the way from Γ to C: -0.90 -0.83 -0.79 -0.74 -0.47 -0.27 -0.13 -0.04 3.34 4.53 6.46 7.19 8.15 8.50 9.33 9.54
0.5 of the way from C_2 to Y_2: -0.87 -0.85 -0.77 -0.72 -0.54 -0.23 -0.19 -0.03 4.06 4.91 6.32 7.42 7.56 8.40 8.56 9.21
0.5 of the way from Y_2 to Γ: -0.84 -0.81 -0.78 -0.71 -0.46 -0.26 -0.13 0.00 3.13 4.38 6.34 7.24 8.46 8.75 8.95 9.29
0.5 of the way from Γ to M_2: -0.85 -0.81 -0.76 -0.71 -0.42 -0.22 -0.17 -0.04 3.26 4.18 6.47 7.27 8.45 8.86 9.05 9.06
0.5 of the way from M_2 to D: -0.87 -0.83 -0.75 -0.75 -0.47 -0.34 -0.14 -0.06 4.43 4.50 6.57 6.94 7.55 8.81 8.96 9.06
0.5 of the way from D_2 to A: -0.87 -0.83 -0.80 -0.75 -0.36 -0.27 -0.18 -0.10 3.78 3.92 6.69 7.38 8.20 8.57 8.79 9.32
0.5 of the way from A to Γ: -0.82 -0.78 -0.78 -0.73 -0.29 -0.26 -0.07 -0.04 2.67 3.66 6.24 7.62 8.82 8.99 9.15 9.29
0.5 of the way from L_2 to Γ: -0.85 -0.82 -0.80 -0.74 -0.40 -0.25 -0.16 -0.06 3.28 4.17 6.50 7.33 8.38 8.69 9.07 9.25
0.5 of the way from Γ to V_2: -0.86 -0.82 -0.79 -0.74 -0.44 -0.28 -0.12 -0.02 3.14 4.40 6.34 7.27 8.41 8.66 9.10 9.47
The bands nearest the valence top, in eV from it, for the down spin:
Γ: -3.55 -3.52 -3.49 -3.46 -3.42 -3.36 -3.32 -3.13 2.08 2.11 2.95 4.10 4.72 4.74 4.89 4.92
C: -3.68 -3.67 -3.60 -3.59 -3.54 -3.49 -3.44 -3.30 2.00 2.01 3.76 3.99 4.79 4.81 4.83 4.91
C_2: -3.68 -3.67 -3.60 -3.59 -3.54 -3.49 -3.44 -3.30 2.00 2.01 3.76 3.99 4.79 4.81 4.83 4.91
Y_2: -3.67 -3.65 -3.56 -3.51 -3.51 -3.47 -3.37 -3.13 1.96 2.05 3.73 3.92 4.76 4.83 4.86 4.88
M_2: -3.64 -3.63 -3.61 -3.58 -3.57 -3.53 -3.27 -3.18 1.97 2.05 3.77 3.86 4.78 4.81 4.89 4.89
D: -3.64 -3.60 -3.58 -3.56 -3.54 -3.52 -3.48 -3.35 2.00 2.01 3.86 3.88 4.79 4.82 4.84 4.90
D_2: -3.64 -3.60 -3.58 -3.56 -3.54 -3.52 -3.48 -3.35 2.00 2.01 3.86 3.88 4.79 4.82 4.84 4.90
A: -3.65 -3.60 -3.50 -3.47 -3.41 -3.32 -3.25 -3.15 2.08 2.11 3.37 3.54 4.72 4.75 4.90 4.92
L_2: -3.68 -3.65 -3.65 -3.60 -3.50 -3.47 -3.44 -3.36 1.98 2.07 3.84 3.88 4.80 4.83 4.86 4.90
V_2: -3.69 -3.66 -3.64 -3.57 -3.49 -3.45 -3.43 -3.35 1.98 2.07 3.82 3.89 4.79 4.83 4.84 4.89
0.5 of the way from Γ to C: -3.69 -3.61 -3.52 -3.50 -3.49 -3.48 -3.40 -3.32 2.04 2.07 3.54 3.91 4.75 4.80 4.87 4.91
0.5 of the way from C_2 to Y_2: -3.68 -3.66 -3.56 -3.55 -3.50 -3.49 -3.42 -3.19 1.98 2.04 3.74 3.96 4.78 4.80 4.85 4.92
0.5 of the way from Y_2 to Γ: -3.62 -3.57 -3.54 -3.50 -3.48 -3.41 -3.34 -3.13 2.02 2.08 3.41 3.89 4.74 4.78 4.89 4.90
0.5 of the way from Γ to M_2: -3.61 -3.58 -3.57 -3.49 -3.49 -3.40 -3.30 -3.14 2.02 2.08 3.48 3.84 4.74 4.77 4.90 4.90
0.5 of the way from M_2 to D: -3.64 -3.62 -3.59 -3.58 -3.55 -3.54 -3.34 -3.23 1.98 2.04 3.81 3.87 4.78 4.81 4.86 4.92
0.5 of the way from D_2 to A: -3.64 -3.62 -3.54 -3.51 -3.48 -3.44 -3.43 -3.31 2.03 2.07 3.71 3.78 4.75 4.80 4.89 4.91
0.5 of the way from A to Γ: -3.60 -3.56 -3.51 -3.46 -3.41 -3.33 -3.29 -3.14 2.08 2.11 3.09 3.89 4.72 4.75 4.89 4.92
0.5 of the way from L_2 to Γ: -3.69 -3.59 -3.55 -3.49 -3.47 -3.43 -3.38 -3.25 2.04 2.08 3.49 3.88 4.74 4.78 4.89 4.91
0.5 of the way from Γ to V_2: -3.63 -3.59 -3.54 -3.51 -3.48 -3.44 -3.37 -3.26 2.04 2.08 3.41 3.94 4.74 4.78 4.89 4.90
The density of states per eV and atom, smeared by 0.1 eV, against the energy in eV from the valence top. An orbital's share counts only what lies in the atoms' spheres. Energies with no states are left out. Columns: total, O p, F p, Mn d, Sn s, Sn p, Sn d, up, down.
-8.0: 0.22 0.17 0.00 0.00 0.00 0.00 0.00 0.22 0.00
-7.8: 0.02 0.01 0.00 0.00 0.00 0.00 0.00 0.02 0.00
-7.2: 0.13 0.07 0.03 0.00 0.00 0.00 0.00 0.02 0.11
-7.0: 0.39 0.12 0.16 0.00 0.00 0.02 0.00 0.19 0.20
-6.8: 0.53 0.02 0.34 0.01 0.00 0.05 0.00 0.30 0.24
-6.6: 0.87 0.02 0.58 0.02 0.00 0.10 0.00 0.52 0.35
-6.4: 1.06 0.02 0.71 0.03 0.00 0.12 0.00 0.54 0.52
-6.2: 0.56 0.03 0.37 0.01 0.00 0.06 0.00 0.09 0.47
-6.0: 0.43 0.17 0.15 0.00 0.00 0.02 0.00 0.00 0.43
-5.8: 0.18 0.09 0.04 0.00 0.00 0.00 0.00 0.00 0.18
-5.6: 0.09 0.00 0.06 0.00 0.00 0.00 0.00 0.08 0.01
-5.4: 0.41 0.00 0.28 0.02 0.00 0.00 0.02 0.36 0.05
-5.2: 0.97 0.01 0.68 0.05 0.00 0.00 0.05 0.70 0.27
-5.0: 1.20 0.01 0.85 0.05 0.00 0.00 0.05 0.65 0.55
-4.8: 1.26 0.02 0.91 0.03 0.00 0.00 0.05 0.52 0.74
-4.6: 1.26 0.02 0.93 0.02 0.00 0.00 0.04 0.57 0.69
-4.4: 1.26 0.02 0.94 0.02 0.00 0.00 0.03 0.61 0.65
-4.2: 1.23 0.02 0.94 0.01 0.00 0.00 0.02 0.58 0.65
-4.0: 1.67 0.02 1.32 0.02 0.00 0.00 0.02 0.92 0.75
-3.8: 2.27 0.02 1.84 0.02 0.00 0.00 0.02 1.15 1.12
-3.6: 2.31 0.01 1.91 0.01 0.00 0.00 0.02 1.05 1.26
-3.4: 1.26 0.00 1.06 0.00 0.00 0.00 0.01 0.45 0.81
-3.2: 0.35 0.00 0.30 0.00 0.00 0.00 0.00 0.12 0.23
-3.0: 0.03 0.00 0.02 0.00 0.00 0.00 0.00 0.01 0.02
-1.6: 0.04 0.02 0.00 0.01 0.00 0.00 0.00 0.04 0.00
-1.4: 0.38 0.23 0.02 0.06 0.00 0.00 0.00 0.38 0.00
-1.2: 0.19 0.09 0.01 0.06 0.00 0.00 0.00 0.19 0.00
-1.0: 0.60 0.02 0.04 0.48 0.00 0.00 0.00 0.60 0.00
-0.8: 0.88 0.06 0.07 0.66 0.00 0.00 0.00 0.88 0.00
-0.6: 0.24 0.02 0.02 0.18 0.00 0.00 0.00 0.24 0.00
-0.4: 0.28 0.00 0.03 0.22 0.00 0.00 0.00 0.28 0.00
-0.2: 0.47 0.00 0.06 0.38 0.00 0.01 0.00 0.47 0.00
0.0: 0.26 0.00 0.04 0.21 0.00 0.00 0.00 0.26 0.00
0.2: 0.01 0.00 0.00 0.01 0.00 0.00 0.00 0.01 0.00
1.8: 0.03 0.03 0.00 0.00 0.00 0.00 0.00 0.00 0.03
2.0: 0.39 0.28 0.01 0.00 0.00 0.00 0.00 0.00 0.39
2.2: 0.13 0.10 0.00 0.00 0.00 0.00 0.00 0.00 0.13
2.8: 0.01 0.00 0.00 0.00 0.00 0.00 0.00 0.01 0.00
3.0: 0.02 0.00 0.00 0.00 0.01 0.00 0.00 0.02 0.00
3.2: 0.06 0.00 0.01 0.00 0.01 0.00 0.00 0.04 0.02
3.4: 0.05 0.00 0.01 0.00 0.01 0.00 0.00 0.01 0.04
3.6: 0.10 0.00 0.02 0.01 0.02 0.00 0.00 0.03 0.06
3.8: 0.40 0.00 0.09 0.07 0.10 0.00 0.00 0.09 0.31
4.0: 0.17 0.00 0.04 0.02 0.05 0.00 0.00 0.07 0.11
4.2: 0.07 0.00 0.02 0.00 0.02 0.00 0.00 0.07 0.00
4.4: 0.08 0.00 0.03 0.00 0.02 0.00 0.00 0.08 0.00
4.6: 0.16 0.00 0.02 0.09 0.02 0.00 0.00 0.06 0.10
4.8: 0.89 0.00 0.05 0.67 0.02 0.00 0.00 0.06 0.83
5.0: 0.68 0.01 0.03 0.53 0.01 0.00 0.00 0.02 0.67
5.2: 0.08 0.00 0.01 0.06 0.00 0.00 0.00 0.00 0.08
5.4: 0.32 0.00 0.01 0.26 0.00 0.01 0.00 0.00 0.32
5.6: 0.50 0.00 0.03 0.40 0.00 0.01 0.00 0.00 0.50
5.8: 0.11 0.00 0.01 0.08 0.00 0.00 0.00 0.00 0.11
6.0: 0.08 0.00 0.01 0.04 0.00 0.00 0.00 0.00 0.07
6.2: 0.11 0.00 0.02 0.04 0.01 0.00 0.00 0.03 0.07
6.4: 0.13 0.00 0.02 0.02 0.01 0.01 0.00 0.11 0.03
6.6: 0.13 0.00 0.02 0.00 0.01 0.01 0.00 0.12 0.01
6.8: 0.03 0.00 0.00 0.00 0.00 0.00 0.00 0.02 0.02
7.0: 0.17 0.00 0.02 0.01 0.00 0.01 0.00 0.06 0.11
7.2: 0.26 0.00 0.04 0.01 0.01 0.02 0.00 0.13 0.13
7.4: 0.12 0.00 0.02 0.00 0.01 0.01 0.00 0.11 0.02
7.6: 0.05 0.00 0.01 0.00 0.00 0.00 0.00 0.05 0.00
7.8: 0.07 0.00 0.01 0.00 0.00 0.01 0.00 0.06 0.01
8.0: 0.21 0.00 0.03 0.00 0.00 0.03 0.00 0.06 0.15
8.2: 0.18 0.00 0.02 0.00 0.00 0.02 0.00 0.03 0.15
8.4: 0.17 0.00 0.02 0.00 0.00 0.02 0.00 0.09 0.07
8.6: 0.27 0.00 0.03 0.00 0.00 0.04 0.00 0.16 0.11
8.8: 0.25 0.00 0.03 0.00 0.00 0.04 0.00 0.14 0.11
9.0: 0.31 0.00 0.04 0.00 0.00 0.06 0.00 0.19 0.12
9.2: 0.41 0.01 0.05 0.00 0.00 0.09 0.00 0.25 0.16
9.4: 0.36 0.01 0.05 0.00 0.00 0.08 0.00 0.15 0.20
9.6: 0.39 0.01 0.05 0.00 0.00 0.09 0.00 0.20 0.20
9.8: 0.36 0.01 0.05 0.00 0.00 0.08 0.00 0.19 0.17
10.0: 0.35 0.01 0.05 0.01 0.00 0.08 0.00 0.19 0.15
10.2: 0.29 0.01 0.04 0.00 0.00 0.07 0.00 0.15 0.14
10.4: 0.27 0.01 0.04 0.00 0.00 0.05 0.00 0.15 0.12
10.6: 0.31 0.02 0.04 0.00 0.00 0.05 0.00 0.19 0.12
10.8: 0.32 0.01 0.04 0.00 0.00 0.04 0.00 0.15 0.17
11.0: 0.34 0.01 0.05 0.00 0.00 0.05 0.00 0.20 0.14
11.2: 0.31 0.01 0.04 0.00 0.00 0.04 0.00 0.16 0.15
11.4: 0.32 0.01 0.04 0.00 0.00 0.04 0.00 0.14 0.18

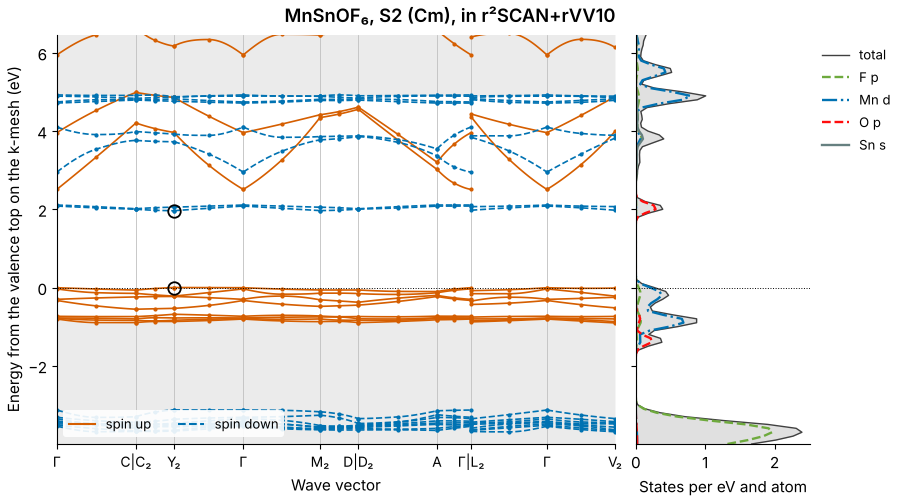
Bands and density of states of S2, in its cell of 18 atoms. The gap is 1.96 eV and between opposite spins. The valence top lies at Y₂ with most weight on Mn d, and the conduction bottom at Y₂ with most on O p. Dots are calculated levels and lines join them in order of energy; only 16 bands round the valence top were kept for each spin, and any others lie in the grey areas. Rings mark the band edges.

S24, an ordered state, has 36 atoms in the cell that was calculated.
Its relaxation, from the learned potential's structure, with the volume in Å³/atom, the pressure in GPa, the largest force in eV/Å and the energy in meV/atom above the last step's:
16.069 +1.47 0.500 +3.13
15.790 +2.08 0.513 +3.70
16.072 +0.04 0.059 +0.07
16.076 -0.15 0.052 +0.26
16.037 +0.01 0.032 0.00
Relaxed:
Pm; a 6.693, b 8.102, c 10.646, α 90.0, β 90.1, γ 90.0
Mn 1b 0.290 0.500 0.065
Mn 1b 0.734 0.500 0.565
Mn 1a 0.289 0.000 0.433
Mn 1a 0.735 0.000 0.933
Sn 1b 0.298 0.500 0.431
Sn 1b 0.725 0.500 0.932
Sn 1a 0.300 0.000 0.066
Sn 1a 0.724 0.000 0.565
O 2c 0.139 0.253 0.805
O 2c 0.139 0.247 0.691
F 1a 0.810 0.000 0.743
F 1a 0.215 0.000 0.243
F 2c 0.729 0.756 0.567
F 1a 0.437 0.000 0.612
F 1a 0.587 0.000 0.112
F 1a 0.999 0.000 0.500
F 1a 0.022 0.000 0.005
F 1b 0.438 0.500 0.886
F 1b 0.212 0.500 0.254
F 1a 0.418 0.000 0.896
F 1a 0.605 0.000 0.395
F 2c 0.293 0.756 0.068
F 1b 0.607 0.500 0.103
F 1b 0.586 0.500 0.386
F 1b 0.417 0.500 0.602
F 1b 0.001 0.500 0.997
F 2c 0.292 0.256 0.428
F 1b 0.020 0.500 0.492
F 1b 0.809 0.500 0.755
F 2c 0.730 0.744 0.930
Mn has 6 F at 2.07–2.16 Å; Sn has 6 F at 1.97–1.98 Å; O–O contacts of 1.21 Å.
By those neighbours, no two Mn share an anion; no two Sn share an anion. All the bonds between cations and anions together form isolated groups and a three-dimensional network.

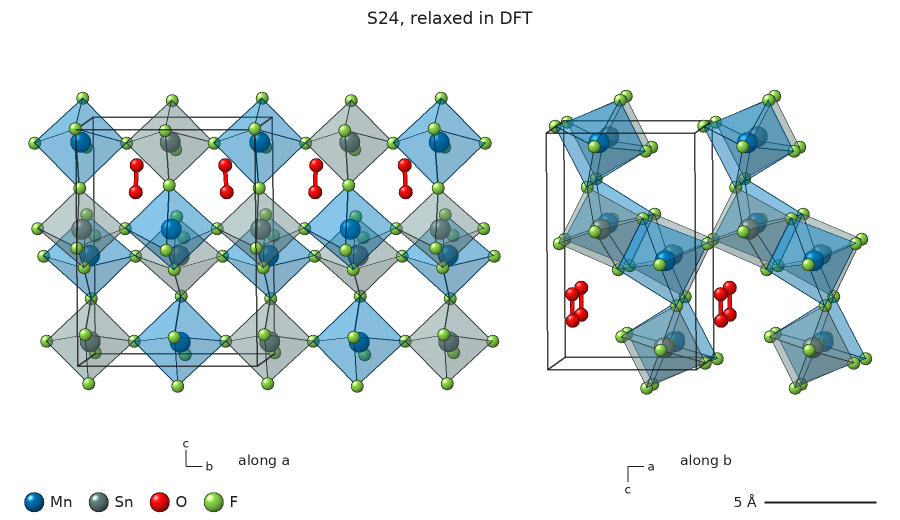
S24, relaxed in DFT, seen along a (left) and along b (right), with its conventional cell outlined. Polyhedra are drawn round Mn and Sn.

Volume 16.04 Å³/atom. Energy +15.4 meV/atom above DFT's lowest, where the learned potential had +10.7 above its own lowest of these.
On the final k-mesh, 4×3×2, the largest force is 0.033 eV/Å.
The gap is 2.14 eV, and the smallest direct one 2.23 eV.
The valence top lies at k = (0.000, 0.000, 0.000) in the calculated cell's axes in the up spin, and is 78% Mn d and 18% F p. Its inverse masses along x, y and z are 0.04, 0.57 and 0.07 per electron mass.
The conduction bottom lies at k = (0.000, 0.000, 0.500) in the calculated cell's axes in the down spin, and is 92% O p. Its inverse masses along x, y and z are 0.03, 0.20 and 0.04 per electron mass.
The net moment's size is 24.00 μB for the 36 atoms, with O 0.87 and Mn 4.49 in the atoms' spheres.
The relaxation and the bands in r²SCAN+rVV10 took 10539 s on 16 CPU cores (Intel(R) Xeon(R) Processor).
The density of states per eV and atom, smeared by 0.1 eV, against the energy in eV from the valence top. An orbital's share counts only what lies in the atoms' spheres. Energies with no states are left out. Columns: total, O p, F p, Mn d, Sn s, Sn p, Sn d, up, down.
-8.0: 0.56 0.43 0.01 0.00 0.00 0.00 0.00 0.56 0.00
-7.8: 0.15 0.12 0.00 0.00 0.00 0.00 0.00 0.15 0.00
-7.6: 0.02 0.00 0.01 0.00 0.00 0.00 0.00 0.02 0.00
-7.4: 0.26 0.00 0.17 0.01 0.00 0.03 0.00 0.25 0.01
-7.2: 0.42 0.02 0.27 0.01 0.00 0.04 0.00 0.16 0.26
-7.0: 0.86 0.12 0.49 0.02 0.00 0.08 0.00 0.46 0.40
-6.8: 1.13 0.06 0.73 0.03 0.00 0.12 0.00 0.64 0.49
-6.6: 0.81 0.02 0.55 0.01 0.00 0.09 0.00 0.15 0.67
-6.4: 0.11 0.00 0.07 0.00 0.00 0.01 0.00 0.00 0.11
-6.0: 0.11 0.03 0.05 0.00 0.00 0.00 0.00 0.04 0.06
-5.8: 0.67 0.14 0.33 0.01 0.00 0.00 0.02 0.35 0.32
-5.6: 1.08 0.09 0.67 0.04 0.00 0.00 0.03 0.69 0.39
-5.4: 1.42 0.05 0.97 0.05 0.00 0.00 0.05 0.79 0.63
-5.2: 1.48 0.03 1.06 0.04 0.00 0.00 0.05 0.73 0.75
-5.0: 1.46 0.03 1.07 0.03 0.00 0.00 0.05 0.58 0.88
-4.8: 1.51 0.03 1.14 0.03 0.00 0.00 0.03 0.75 0.75
-4.6: 1.83 0.03 1.43 0.02 0.00 0.00 0.02 0.88 0.95
-4.4: 1.97 0.01 1.59 0.01 0.00 0.00 0.02 0.93 1.04
-4.2: 1.82 0.01 1.49 0.01 0.00 0.00 0.02 0.88 0.94
-4.0: 1.59 0.01 1.31 0.01 0.00 0.00 0.01 0.77 0.81
-3.8: 1.05 0.00 0.88 0.00 0.00 0.00 0.01 0.35 0.70
-3.6: 0.12 0.00 0.10 0.00 0.00 0.00 0.00 0.02 0.10
-1.6: 0.01 0.00 0.00 0.01 0.00 0.00 0.00 0.01 0.00
-1.4: 0.60 0.01 0.05 0.49 0.00 0.00 0.00 0.60 0.00
-1.2: 1.22 0.18 0.09 0.83 0.00 0.00 0.00 1.22 0.00
-1.0: 0.37 0.24 0.01 0.06 0.00 0.00 0.00 0.37 0.00
-0.8: 0.02 0.01 0.00 0.01 0.00 0.00 0.00 0.02 0.00
-0.6: 0.13 0.00 0.01 0.10 0.00 0.00 0.00 0.13 0.00
-0.4: 0.30 0.00 0.04 0.24 0.00 0.00 0.00 0.30 0.00
-0.2: 0.47 0.00 0.07 0.37 0.00 0.00 0.00 0.47 0.00
0.0: 0.20 0.00 0.03 0.15 0.00 0.00 0.00 0.20 0.00
0.2: 0.01 0.00 0.00 0.00 0.00 0.00 0.00 0.01 0.00
2.0: 0.03 0.02 0.00 0.00 0.00 0.00 0.00 0.00 0.03
2.2: 0.35 0.25 0.01 0.00 0.00 0.00 0.00 0.00 0.34
2.4: 0.18 0.13 0.00 0.00 0.00 0.00 0.00 0.01 0.17
2.6: 0.03 0.00 0.01 0.00 0.01 0.00 0.00 0.02 0.01
2.8: 0.05 0.00 0.01 0.00 0.01 0.00 0.00 0.03 0.02
3.0: 0.10 0.00 0.02 0.00 0.02 0.00 0.00 0.05 0.05
3.2: 0.16 0.00 0.04 0.01 0.04 0.00 0.00 0.05 0.11
3.4: 0.27 0.00 0.06 0.03 0.07 0.00 0.00 0.06 0.21
3.6: 0.22 0.00 0.06 0.02 0.06 0.00 0.00 0.08 0.14
3.8: 0.15 0.00 0.05 0.01 0.04 0.00 0.00 0.14 0.01
4.0: 0.07 0.00 0.02 0.00 0.02 0.00 0.00 0.07 0.00
4.2: 0.08 0.00 0.02 0.03 0.01 0.00 0.00 0.05 0.04
4.4: 1.00 0.00 0.04 0.82 0.00 0.00 0.00 0.01 1.00
4.6: 0.61 0.00 0.02 0.51 0.00 0.00 0.00 0.00 0.61
4.8: 0.01 0.00 0.00 0.01 0.00 0.00 0.00 0.00 0.01
5.2: 0.09 0.00 0.00 0.07 0.00 0.00 0.00 0.00 0.09
5.4: 0.49 0.00 0.02 0.39 0.00 0.01 0.00 0.00 0.49
5.6: 0.34 0.00 0.02 0.27 0.00 0.01 0.00 0.00 0.34
5.8: 0.13 0.00 0.01 0.09 0.00 0.00 0.00 0.00 0.12
6.0: 0.05 0.00 0.01 0.02 0.00 0.00 0.00 0.02 0.03
6.2: 0.16 0.00 0.02 0.02 0.00 0.01 0.00 0.12 0.04
6.4: 0.14 0.00 0.02 0.01 0.01 0.01 0.00 0.13 0.02
6.6: 0.16 0.00 0.02 0.00 0.01 0.01 0.00 0.11 0.05
6.8: 0.21 0.00 0.03 0.01 0.01 0.01 0.00 0.09 0.12
7.0: 0.20 0.00 0.03 0.00 0.01 0.02 0.00 0.08 0.12
7.2: 0.15 0.00 0.02 0.00 0.01 0.01 0.00 0.06 0.09
7.4: 0.20 0.00 0.03 0.00 0.01 0.02 0.00 0.09 0.11
7.6: 0.20 0.00 0.03 0.00 0.00 0.02 0.00 0.09 0.11
7.8: 0.22 0.00 0.03 0.00 0.00 0.03 0.00 0.13 0.09
8.0: 0.27 0.00 0.03 0.00 0.00 0.03 0.00 0.15 0.12
8.2: 0.27 0.00 0.03 0.00 0.00 0.04 0.00 0.16 0.11
8.4: 0.33 0.00 0.04 0.00 0.00 0.06 0.00 0.16 0.17
8.6: 0.33 0.00 0.04 0.00 0.00 0.06 0.00 0.16 0.17
8.8: 0.39 0.00 0.05 0.00 0.00 0.07 0.00 0.22 0.17
9.0: 0.41 0.00 0.05 0.00 0.00 0.08 0.00 0.24 0.17
9.2: 0.38 0.00 0.05 0.00 0.00 0.07 0.00 0.17 0.21
9.4: 0.30 0.00 0.04 0.00 0.00 0.06 0.00 0.10 0.19
9.6: 0.24 0.00 0.03 0.00 0.00 0.04 0.00 0.13 0.11
9.8: 0.25 0.01 0.03 0.00 0.00 0.03 0.00 0.16 0.09
10.0: 0.33 0.01 0.04 0.00 0.00 0.04 0.00 0.18 0.15
10.2: 0.36 0.01 0.04 0.00 0.00 0.04 0.00 0.18 0.18
10.4: 0.37 0.01 0.04 0.00 0.00 0.05 0.00 0.21 0.16

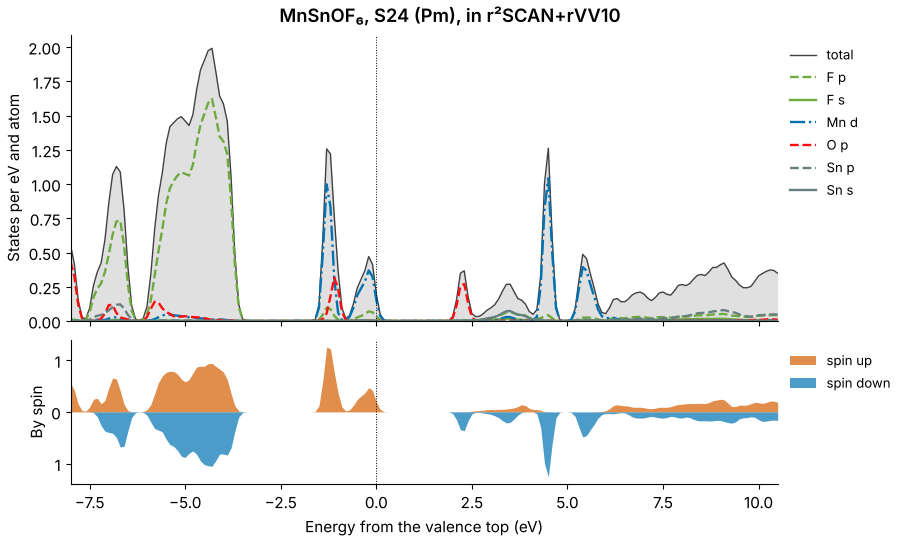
Density of states of S24, smeared by 0.1 eV. The gap on the k-mesh is 2.14 eV. The valence top has most weight on Mn d, and the conduction bottom on O p. No bands along a path were calculated for this cell of 36 atoms.

S3, an ordered state, has 18 atoms in the cell that was calculated.
Its relaxation, from the learned potential's structure, with the volume in Å³/atom, the pressure in GPa, the largest force in eV/Å and the energy in meV/atom above the last step's:
14.207 +1.55 0.467 +3.46
13.925 +1.92 0.458 +2.85
14.000 -0.18 0.055 +0.28
14.176 -0.17 0.086 +0.37
14.070 -0.06 0.013 +0.02
13.937 +0.03 0.030 +0.12
14.025 +0.15 0.005 0.00
14.044 -0.21 0.010 +0.01
14.038 -0.14 0.005 0.00
14.034 -0.04 0.003 0.00
Relaxed:
P1; a 5.467, b 5.536, c 9.587, α 89.4, β 88.9, γ 60.5
Mn 0.290 0.773 0.206
Mn 0.629 0.096 0.706
Sn 0.961 0.436 0.953
Sn 0.955 0.437 0.458
O 0.678 0.098 0.259
O 0.580 0.091 0.148
F 0.235 0.292 0.607
F 0.677 0.590 0.307
F 0.882 0.765 0.840
F 0.154 0.625 0.380
F 0.707 0.761 0.574
F 0.189 0.107 0.342
F 0.349 0.239 0.877
F 0.060 0.101 0.066
F 0.088 0.585 0.106
F 0.825 0.296 0.802
F 0.575 0.619 0.032
F 0.767 0.235 0.533
Mn has 6 F at 2.10–2.13 Å; Sn has 6 F at 1.97–1.98 Å; O–O contacts of 1.21 Å.
By those neighbours, no two Mn share an anion; no two Sn share an anion. All the bonds between cations and anions together form isolated groups and a three-dimensional network.

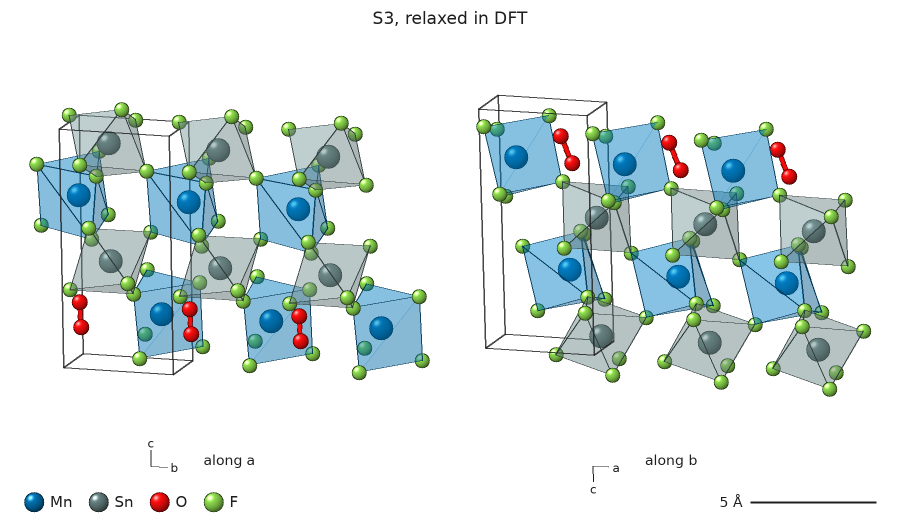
S3, relaxed in DFT, seen along a (left) and along b (right), with its conventional cell outlined. Polyhedra are drawn round Mn and Sn.

Volume 14.03 Å³/atom. Energy 0.0 meV/atom above DFT's lowest, where the learned potential had +4.0 above its own lowest of these.
On the final k-mesh, 5×5×3, the largest force is 0.011 eV/Å.
The gap is 1.99 eV, and the smallest direct one 2.50 eV.
The valence top lies at Γ in the up spin, and is 79% Mn d and 18% F p. Its inverse masses along x, y and z are 0.12, 0.02 and 0.14 per electron mass.
The conduction bottom lies at Z in the down spin, and is 95% O p. Its inverse masses along x, y and z are 0.21, 0.05 and 0.01 per electron mass.
The net moment's size is 12.00 μB for the 18 atoms, with O 0.86 and Mn 4.49 in the atoms' spheres.
The relaxation and the bands in r²SCAN+rVV10 took 7504 s on 16 CPU cores (AMD EPYC).
The bands nearest the valence top, in eV from it, for the up spin:
Γ: -0.82 -0.81 -0.77 -0.76 -0.32 -0.28 0.00 0.00 2.50 3.94 5.96 7.80 8.83 8.88 9.13 9.25
X: -0.82 -0.81 -0.76 -0.75 -0.21 -0.20 -0.10 -0.09 3.01 3.19 6.63 7.36 8.86 9.03 9.27 9.32
Y: -0.88 -0.88 -0.80 -0.78 -0.52 -0.24 -0.22 -0.01 3.97 4.87 6.12 7.49 8.05 8.13 8.88 9.11
Z: -0.91 -0.87 -0.80 -0.71 -0.51 -0.23 -0.20 -0.01 3.96 4.83 6.18 7.48 7.87 8.24 8.90 9.06
R: -0.90 -0.83 -0.80 -0.72 -0.45 -0.32 -0.13 -0.06 4.33 4.40 6.48 6.91 7.83 8.96 9.14 9.21
T: -0.90 -0.86 -0.80 -0.71 -0.51 -0.23 -0.20 -0.01 3.96 4.83 6.19 7.48 7.86 8.25 8.90 9.04
U: -0.90 -0.83 -0.80 -0.72 -0.45 -0.33 -0.13 -0.06 4.33 4.40 6.48 6.92 7.82 8.97 9.14 9.21
V: -0.87 -0.83 -0.82 -0.81 -0.42 -0.34 -0.16 -0.07 4.37 4.40 6.38 7.01 7.93 8.95 9.03 9.18
0.1 of the way from Γ to X: -0.82 -0.81 -0.77 -0.76 -0.32 -0.28 -0.01 0.00 2.50 3.93 5.97 7.79 8.84 8.89 9.12 9.25
0.2 of the way from Γ to X: -0.82 -0.81 -0.77 -0.76 -0.32 -0.27 -0.01 0.00 2.52 3.89 6.02 7.77 8.84 8.90 9.10 9.27
0.3 of the way from Γ to X: -0.82 -0.81 -0.77 -0.75 -0.31 -0.27 -0.02 -0.01 2.56 3.82 6.08 7.73 8.86 8.93 9.08 9.29
0.4 of the way from Γ to X: -0.82 -0.81 -0.77 -0.75 -0.30 -0.26 -0.04 -0.01 2.60 3.74 6.17 7.68 8.88 8.95 9.04 9.32
0.5 of the way from Γ to X: -0.82 -0.81 -0.77 -0.75 -0.28 -0.24 -0.05 -0.03 2.66 3.65 6.26 7.62 8.90 8.98 9.02 9.36
0.6 of the way from Γ to X: -0.82 -0.81 -0.77 -0.75 -0.27 -0.23 -0.07 -0.04 2.72 3.54 6.36 7.56 8.91 8.98 9.05 9.39
0.7 of the way from Γ to X: -0.82 -0.81 -0.76 -0.75 -0.25 -0.21 -0.08 -0.05 2.80 3.44 6.46 7.49 8.90 8.99 9.10 9.42
0.8 of the way from Γ to X: -0.82 -0.81 -0.76 -0.75 -0.23 -0.20 -0.09 -0.07 2.88 3.33 6.54 7.42 8.88 9.01 9.15 9.43
0.9 of the way from Γ to X: -0.82 -0.81 -0.76 -0.75 -0.22 -0.20 -0.10 -0.08 2.96 3.24 6.61 7.38 8.87 9.02 9.22 9.37
0.1 of the way from Y to Γ: -0.88 -0.88 -0.79 -0.78 -0.52 -0.24 -0.21 -0.01 3.92 4.84 6.17 7.41 8.13 8.15 8.89 9.12
0.2 of the way from Y to Γ: -0.88 -0.87 -0.79 -0.78 -0.50 -0.25 -0.20 -0.01 3.77 4.77 6.29 7.25 8.19 8.30 8.92 9.17
0.3 of the way from Y to Γ: -0.87 -0.86 -0.79 -0.77 -0.48 -0.26 -0.18 -0.01 3.58 4.66 6.41 7.13 8.26 8.46 8.97 9.26
0.4 of the way from Y to Γ: -0.86 -0.85 -0.78 -0.77 -0.46 -0.27 -0.15 -0.01 3.35 4.53 6.44 7.13 8.33 8.59 9.04 9.39
0.5 of the way from Y to Γ: -0.85 -0.84 -0.78 -0.77 -0.42 -0.29 -0.11 -0.01 3.13 4.39 6.36 7.25 8.42 8.69 9.12 9.53
0.6 of the way from Y to Γ: -0.84 -0.82 -0.77 -0.77 -0.38 -0.30 -0.08 0.00 2.92 4.25 6.24 7.42 8.51 8.77 9.19 9.44
0.7 of the way from Y to Γ: -0.83 -0.82 -0.77 -0.76 -0.34 -0.31 -0.05 0.00 2.75 4.12 6.12 7.58 8.61 8.82 9.22 9.35
0.8 of the way from Y to Γ: -0.82 -0.81 -0.77 -0.76 -0.32 -0.31 -0.02 0.00 2.61 4.03 6.04 7.70 8.71 8.86 9.18 9.31
0.9 of the way from Y to Γ: -0.82 -0.81 -0.77 -0.76 -0.32 -0.29 -0.01 0.00 2.53 3.96 5.98 7.77 8.80 8.88 9.14 9.27
0.1 of the way from Γ to Z: -0.82 -0.81 -0.77 -0.75 -0.33 -0.28 -0.01 0.00 2.53 3.96 5.98 7.77 8.80 8.89 9.14 9.24
0.2 of the way from Γ to Z: -0.82 -0.81 -0.78 -0.74 -0.34 -0.28 -0.02 0.00 2.61 4.02 6.03 7.71 8.73 8.89 9.15 9.22
0.3 of the way from Γ to Z: -0.83 -0.82 -0.79 -0.74 -0.37 -0.27 -0.04 0.00 2.74 4.11 6.12 7.59 8.64 8.88 9.08 9.27
0.4 of the way from Γ to Z: -0.84 -0.83 -0.79 -0.73 -0.40 -0.26 -0.07 -0.01 2.92 4.23 6.24 7.43 8.56 8.82 9.00 9.33
0.5 of the way from Γ to Z: -0.85 -0.84 -0.79 -0.73 -0.43 -0.25 -0.11 -0.01 3.12 4.37 6.37 7.26 8.48 8.71 8.96 9.37
0.6 of the way from Γ to Z: -0.87 -0.85 -0.80 -0.72 -0.46 -0.24 -0.14 -0.01 3.35 4.50 6.47 7.11 8.39 8.58 8.94 9.30
0.7 of the way from Γ to Z: -0.88 -0.85 -0.80 -0.72 -0.48 -0.23 -0.17 -0.01 3.57 4.63 6.47 7.09 8.29 8.44 8.92 9.20
0.8 of the way from Γ to Z: -0.90 -0.86 -0.80 -0.71 -0.50 -0.23 -0.19 -0.01 3.77 4.74 6.35 7.21 8.14 8.33 8.91 9.12
0.9 of the way from Γ to Z: -0.91 -0.87 -0.80 -0.71 -0.51 -0.23 -0.20 -0.01 3.91 4.81 6.23 7.38 7.97 8.26 8.91 9.07
0.1 of the way from R to Γ: -0.90 -0.83 -0.80 -0.72 -0.45 -0.32 -0.14 -0.06 4.24 4.41 6.49 6.97 7.83 8.92 9.14 9.23
0.2 of the way from R to Γ: -0.89 -0.83 -0.79 -0.72 -0.45 -0.29 -0.14 -0.06 4.05 4.38 6.53 7.08 7.85 8.85 9.11 9.23
0.3 of the way from R to Γ: -0.89 -0.83 -0.79 -0.72 -0.44 -0.26 -0.16 -0.05 3.80 4.32 6.59 7.16 7.97 8.80 9.07 9.18
0.4 of the way from R to Γ: -0.88 -0.83 -0.79 -0.72 -0.43 -0.22 -0.17 -0.05 3.52 4.24 6.60 7.20 8.20 8.79 9.03 9.13
0.5 of the way from R to Γ: -0.86 -0.83 -0.79 -0.72 -0.41 -0.21 -0.14 -0.04 3.25 4.16 6.51 7.29 8.46 8.82 9.00 9.12
0.6 of the way from R to Γ: -0.84 -0.83 -0.78 -0.72 -0.39 -0.23 -0.10 -0.03 3.00 4.08 6.36 7.42 8.64 8.91 8.99 9.13
0.7 of the way from R to Γ: -0.83 -0.82 -0.78 -0.73 -0.36 -0.25 -0.06 -0.02 2.79 4.02 6.21 7.57 8.72 8.93 9.06 9.22
0.8 of the way from R to Γ: -0.82 -0.81 -0.78 -0.74 -0.34 -0.27 -0.03 -0.01 2.63 3.98 6.08 7.69 8.76 8.92 9.11 9.27
0.9 of the way from R to Γ: -0.82 -0.81 -0.77 -0.75 -0.33 -0.28 -0.01 0.00 2.53 3.95 5.99 7.77 8.80 8.90 9.13 9.26
0.1 of the way from Γ to T: -0.82 -0.81 -0.77 -0.75 -0.33 -0.28 -0.01 0.00 2.52 3.96 5.98 7.77 8.80 8.89 9.14 9.24
0.2 of the way from Γ to T: -0.82 -0.81 -0.78 -0.74 -0.34 -0.28 -0.02 0.00 2.61 4.02 6.03 7.70 8.73 8.89 9.15 9.23
0.3 of the way from Γ to T: -0.83 -0.82 -0.78 -0.74 -0.37 -0.27 -0.04 0.00 2.74 4.11 6.12 7.59 8.65 8.88 9.08 9.26
0.4 of the way from Γ to T: -0.84 -0.83 -0.79 -0.73 -0.40 -0.26 -0.07 0.00 2.92 4.23 6.24 7.43 8.57 8.83 9.00 9.32
0.5 of the way from Γ to T: -0.85 -0.83 -0.79 -0.72 -0.44 -0.25 -0.11 -0.01 3.12 4.37 6.37 7.25 8.48 8.72 8.95 9.35
0.6 of the way from Γ to T: -0.86 -0.84 -0.79 -0.72 -0.47 -0.24 -0.14 -0.01 3.35 4.50 6.47 7.11 8.40 8.59 8.93 9.28
0.7 of the way from Γ to T: -0.88 -0.85 -0.80 -0.71 -0.49 -0.23 -0.17 -0.01 3.57 4.63 6.47 7.08 8.29 8.45 8.91 9.18
0.8 of the way from Γ to T: -0.89 -0.86 -0.80 -0.71 -0.50 -0.23 -0.19 -0.01 3.77 4.74 6.35 7.21 8.14 8.34 8.90 9.10
0.9 of the way from Γ to T: -0.89 -0.86 -0.80 -0.71 -0.51 -0.23 -0.20 -0.01 3.91 4.81 6.23 7.38 7.96 8.27 8.90 9.05
0.1 of the way from U to Γ: -0.90 -0.83 -0.80 -0.72 -0.45 -0.32 -0.14 -0.06 4.24 4.41 6.49 6.97 7.82 8.93 9.14 9.22
0.2 of the way from U to Γ: -0.90 -0.83 -0.80 -0.72 -0.44 -0.29 -0.15 -0.06 4.05 4.38 6.53 7.09 7.85 8.85 9.11 9.24
0.3 of the way from U to Γ: -0.89 -0.84 -0.80 -0.72 -0.44 -0.26 -0.16 -0.05 3.80 4.32 6.59 7.17 7.97 8.79 9.06 9.20
0.4 of the way from U to Γ: -0.88 -0.84 -0.80 -0.72 -0.43 -0.22 -0.17 -0.05 3.52 4.24 6.60 7.21 8.20 8.78 9.02 9.15
0.5 of the way from U to Γ: -0.86 -0.83 -0.79 -0.72 -0.41 -0.21 -0.14 -0.04 3.25 4.15 6.51 7.29 8.45 8.81 8.99 9.13
0.6 of the way from U to Γ: -0.84 -0.83 -0.79 -0.73 -0.39 -0.23 -0.10 -0.03 3.00 4.08 6.37 7.43 8.63 8.90 9.00 9.14
0.7 of the way from U to Γ: -0.83 -0.82 -0.78 -0.73 -0.36 -0.25 -0.06 -0.02 2.79 4.02 6.21 7.57 8.71 8.93 9.07 9.21
0.8 of the way from U to Γ: -0.82 -0.81 -0.78 -0.74 -0.34 -0.27 -0.03 -0.01 2.63 3.98 6.08 7.69 8.76 8.92 9.11 9.26
0.9 of the way from U to Γ: -0.82 -0.81 -0.77 -0.75 -0.33 -0.28 -0.01 0.00 2.53 3.95 5.99 7.77 8.80 8.90 9.13 9.26
0.1 of the way from Γ to V: -0.82 -0.81 -0.77 -0.76 -0.32 -0.29 -0.01 0.00 2.53 3.95 5.99 7.76 8.80 8.88 9.14 9.28
0.2 of the way from Γ to V: -0.82 -0.81 -0.77 -0.76 -0.31 -0.30 -0.03 0.00 2.64 3.97 6.09 7.68 8.72 8.87 9.17 9.32
0.3 of the way from Γ to V: -0.83 -0.82 -0.77 -0.76 -0.33 -0.29 -0.07 -0.01 2.80 4.01 6.23 7.56 8.63 8.81 9.20 9.30
0.4 of the way from Γ to V: -0.84 -0.82 -0.78 -0.77 -0.36 -0.27 -0.11 -0.02 3.02 4.07 6.39 7.43 8.53 8.73 9.17 9.28
0.5 of the way from Γ to V: -0.85 -0.83 -0.79 -0.78 -0.38 -0.25 -0.16 -0.03 3.27 4.14 6.54 7.31 8.40 8.64 9.07 9.31
0.6 of the way from Γ to V: -0.85 -0.83 -0.80 -0.78 -0.40 -0.23 -0.20 -0.05 3.55 4.23 6.60 7.25 8.22 8.63 9.02 9.33
0.7 of the way from Γ to V: -0.86 -0.84 -0.81 -0.79 -0.42 -0.26 -0.20 -0.06 3.82 4.31 6.56 7.21 8.05 8.67 9.00 9.33
0.8 of the way from Γ to V: -0.86 -0.84 -0.81 -0.80 -0.42 -0.30 -0.18 -0.07 4.07 4.38 6.47 7.14 7.96 8.77 9.01 9.28
0.9 of the way from Γ to V: -0.86 -0.83 -0.82 -0.81 -0.42 -0.33 -0.17 -0.07 4.26 4.41 6.40 7.05 7.93 8.89 9.02 9.22
The bands nearest the valence top, in eV from it, for the down spin:
Γ: -3.57 -3.53 -3.48 -3.44 -3.42 -3.36 -3.32 -3.18 2.11 2.21 2.94 4.08 4.73 4.74 4.89 4.90
X: -3.66 -3.63 -3.46 -3.42 -3.37 -3.34 -3.26 -3.25 2.11 2.20 3.35 3.53 4.73 4.75 4.89 4.90
Y: -3.71 -3.71 -3.62 -3.58 -3.51 -3.47 -3.39 -3.37 2.06 2.09 3.85 3.89 4.77 4.82 4.87 4.88
Z: -3.70 -3.67 -3.56 -3.52 -3.50 -3.48 -3.41 -3.27 1.99 2.14 3.75 3.88 4.77 4.81 4.84 4.88
R: -3.66 -3.65 -3.60 -3.60 -3.56 -3.47 -3.33 -3.29 1.99 2.14 3.77 3.85 4.78 4.81 4.86 4.89
T: -3.70 -3.67 -3.54 -3.52 -3.50 -3.48 -3.41 -3.24 1.99 2.14 3.74 3.89 4.76 4.81 4.85 4.87
U: -3.66 -3.66 -3.60 -3.60 -3.55 -3.46 -3.34 -3.32 1.99 2.14 3.78 3.85 4.78 4.81 4.86 4.89
V: -3.73 -3.66 -3.65 -3.60 -3.53 -3.52 -3.40 -3.38 2.05 2.09 3.86 3.89 4.80 4.80 4.87 4.88
0.1 of the way from Γ to X: -3.58 -3.54 -3.48 -3.44 -3.42 -3.36 -3.32 -3.18 2.11 2.21 2.94 4.08 4.73 4.74 4.89 4.90
0.2 of the way from Γ to X: -3.58 -3.55 -3.47 -3.44 -3.41 -3.36 -3.32 -3.19 2.11 2.21 2.96 4.05 4.73 4.74 4.89 4.90
0.3 of the way from Γ to X: -3.60 -3.57 -3.46 -3.44 -3.40 -3.36 -3.31 -3.19 2.11 2.20 2.99 4.00 4.73 4.74 4.89 4.90
0.4 of the way from Γ to X: -3.61 -3.58 -3.46 -3.44 -3.38 -3.36 -3.31 -3.19 2.11 2.20 3.03 3.95 4.73 4.75 4.89 4.90
0.5 of the way from Γ to X: -3.63 -3.60 -3.46 -3.44 -3.37 -3.36 -3.31 -3.20 2.11 2.20 3.07 3.88 4.73 4.75 4.89 4.90
0.6 of the way from Γ to X: -3.65 -3.61 -3.46 -3.43 -3.37 -3.35 -3.30 -3.21 2.11 2.20 3.13 3.80 4.73 4.75 4.89 4.90
0.7 of the way from Γ to X: -3.66 -3.62 -3.46 -3.43 -3.37 -3.35 -3.29 -3.22 2.11 2.20 3.19 3.72 4.73 4.75 4.89 4.90
0.8 of the way from Γ to X: -3.66 -3.62 -3.46 -3.43 -3.37 -3.34 -3.28 -3.23 2.11 2.20 3.26 3.64 4.73 4.75 4.89 4.90
0.9 of the way from Γ to X: -3.66 -3.63 -3.46 -3.42 -3.37 -3.34 -3.27 -3.24 2.11 2.20 3.32 3.57 4.73 4.75 4.89 4.90
0.1 of the way from Y to Γ: -3.71 -3.71 -3.62 -3.58 -3.51 -3.47 -3.39 -3.37 2.06 2.09 3.85 3.87 4.77 4.82 4.87 4.88
0.2 of the way from Y to Γ: -3.71 -3.70 -3.60 -3.56 -3.51 -3.46 -3.39 -3.36 2.07 2.09 3.80 3.87 4.76 4.81 4.87 4.88
0.3 of the way from Y to Γ: -3.71 -3.68 -3.58 -3.54 -3.51 -3.46 -3.39 -3.34 2.09 2.09 3.69 3.89 4.76 4.80 4.88 4.89
0.4 of the way from Y to Γ: -3.69 -3.66 -3.57 -3.52 -3.50 -3.44 -3.38 -3.31 2.10 2.11 3.56 3.91 4.75 4.79 4.88 4.89
0.5 of the way from Y to Γ: -3.65 -3.63 -3.56 -3.50 -3.49 -3.43 -3.38 -3.28 2.10 2.13 3.40 3.95 4.74 4.77 4.89 4.89
0.6 of the way from Y to Γ: -3.60 -3.59 -3.56 -3.49 -3.47 -3.41 -3.36 -3.25 2.10 2.15 3.26 3.98 4.74 4.76 4.89 4.90
0.7 of the way from Y to Γ: -3.58 -3.56 -3.52 -3.48 -3.46 -3.39 -3.35 -3.22 2.10 2.17 3.13 4.02 4.74 4.75 4.89 4.90
0.8 of the way from Y to Γ: -3.57 -3.55 -3.49 -3.46 -3.45 -3.38 -3.33 -3.20 2.11 2.19 3.02 4.05 4.73 4.75 4.89 4.90
0.9 of the way from Y to Γ: -3.57 -3.54 -3.48 -3.44 -3.43 -3.37 -3.32 -3.19 2.11 2.20 2.96 4.08 4.73 4.74 4.89 4.90
0.1 of the way from Γ to Z: -3.57 -3.54 -3.48 -3.45 -3.42 -3.37 -3.32 -3.19 2.10 2.20 2.96 4.07 4.73 4.74 4.89 4.90
0.2 of the way from Γ to Z: -3.58 -3.54 -3.48 -3.47 -3.43 -3.38 -3.32 -3.19 2.10 2.20 3.02 4.04 4.73 4.75 4.89 4.90
0.3 of the way from Γ to Z: -3.58 -3.56 -3.50 -3.48 -3.45 -3.40 -3.32 -3.21 2.09 2.19 3.12 4.00 4.74 4.76 4.89 4.90
0.4 of the way from Γ to Z: -3.58 -3.57 -3.54 -3.48 -3.47 -3.41 -3.33 -3.23 2.07 2.18 3.25 3.95 4.74 4.76 4.88 4.90
0.5 of the way from Γ to Z: -3.61 -3.57 -3.56 -3.51 -3.48 -3.42 -3.34 -3.24 2.05 2.17 3.40 3.90 4.74 4.77 4.87 4.90
0.6 of the way from Γ to Z: -3.64 -3.59 -3.57 -3.53 -3.48 -3.43 -3.36 -3.25 2.03 2.16 3.54 3.85 4.75 4.78 4.87 4.89
0.7 of the way from Γ to Z: -3.67 -3.63 -3.57 -3.53 -3.49 -3.44 -3.38 -3.26 2.01 2.15 3.68 3.81 4.76 4.79 4.86 4.88
0.8 of the way from Γ to Z: -3.67 -3.66 -3.57 -3.52 -3.50 -3.46 -3.40 -3.26 2.00 2.15 3.76 3.81 4.76 4.80 4.85 4.88
0.9 of the way from Γ to Z: -3.69 -3.67 -3.56 -3.52 -3.50 -3.47 -3.41 -3.26 1.99 2.15 3.75 3.86 4.77 4.81 4.85 4.88
0.1 of the way from R to Γ: -3.66 -3.64 -3.62 -3.58 -3.54 -3.46 -3.33 -3.29 1.99 2.14 3.77 3.84 4.78 4.80 4.87 4.89
0.2 of the way from R to Γ: -3.67 -3.63 -3.62 -3.55 -3.52 -3.45 -3.34 -3.28 2.00 2.15 3.75 3.82 4.77 4.79 4.87 4.89
0.3 of the way from R to Γ: -3.67 -3.62 -3.59 -3.53 -3.49 -3.44 -3.35 -3.27 2.01 2.15 3.71 3.80 4.77 4.78 4.87 4.89
0.4 of the way from R to Γ: -3.66 -3.60 -3.57 -3.51 -3.47 -3.41 -3.35 -3.25 2.03 2.16 3.61 3.81 4.76 4.77 4.87 4.89
0.5 of the way from R to Γ: -3.65 -3.59 -3.55 -3.48 -3.46 -3.39 -3.35 -3.24 2.05 2.17 3.47 3.84 4.75 4.76 4.88 4.90
0.6 of the way from R to Γ: -3.63 -3.58 -3.52 -3.46 -3.44 -3.39 -3.35 -3.22 2.07 2.18 3.31 3.89 4.74 4.76 4.88 4.90
0.7 of the way from R to Γ: -3.60 -3.57 -3.50 -3.46 -3.43 -3.38 -3.33 -3.21 2.08 2.19 3.16 3.95 4.74 4.75 4.88 4.90
0.8 of the way from R to Γ: -3.58 -3.56 -3.47 -3.46 -3.42 -3.37 -3.33 -3.19 2.10 2.20 3.04 4.01 4.74 4.75 4.89 4.90
0.9 of the way from R to Γ: -3.57 -3.54 -3.48 -3.45 -3.42 -3.37 -3.32 -3.18 2.10 2.20 2.96 4.07 4.73 4.74 4.89 4.90
0.1 of the way from Γ to T: -3.57 -3.54 -3.48 -3.45 -3.42 -3.37 -3.32 -3.18 2.10 2.20 2.96 4.07 4.73 4.74 4.89 4.90
0.2 of the way from Γ to T: -3.58 -3.54 -3.48 -3.47 -3.43 -3.38 -3.32 -3.19 2.10 2.20 3.02 4.04 4.73 4.75 4.89 4.90
0.3 of the way from Γ to T: -3.58 -3.55 -3.50 -3.48 -3.45 -3.40 -3.32 -3.20 2.09 2.19 3.12 4.00 4.74 4.76 4.89 4.90
0.4 of the way from Γ to T: -3.59 -3.56 -3.54 -3.49 -3.47 -3.41 -3.33 -3.21 2.07 2.18 3.25 3.94 4.74 4.76 4.88 4.90
0.5 of the way from Γ to T: -3.61 -3.57 -3.56 -3.51 -3.48 -3.42 -3.34 -3.22 2.05 2.17 3.40 3.89 4.74 4.77 4.87 4.90
0.6 of the way from Γ to T: -3.65 -3.60 -3.56 -3.53 -3.48 -3.43 -3.36 -3.23 2.03 2.16 3.54 3.85 4.75 4.78 4.87 4.89
0.7 of the way from Γ to T: -3.67 -3.63 -3.56 -3.53 -3.49 -3.44 -3.38 -3.24 2.01 2.15 3.68 3.81 4.76 4.79 4.86 4.88
0.8 of the way from Γ to T: -3.68 -3.67 -3.56 -3.52 -3.50 -3.46 -3.39 -3.24 2.00 2.15 3.75 3.81 4.76 4.80 4.86 4.88
0.9 of the way from Γ to T: -3.69 -3.67 -3.55 -3.52 -3.51 -3.47 -3.40 -3.24 1.99 2.14 3.75 3.87 4.76 4.81 4.85 4.88
0.1 of the way from U to Γ: -3.66 -3.65 -3.61 -3.58 -3.54 -3.46 -3.35 -3.31 1.99 2.14 3.77 3.84 4.78 4.80 4.86 4.89
0.2 of the way from U to Γ: -3.67 -3.63 -3.61 -3.55 -3.51 -3.45 -3.35 -3.30 2.00 2.15 3.76 3.82 4.78 4.79 4.87 4.89
0.3 of the way from U to Γ: -3.67 -3.62 -3.59 -3.53 -3.49 -3.43 -3.36 -3.29 2.01 2.15 3.71 3.80 4.77 4.78 4.87 4.89
0.4 of the way from U to Γ: -3.66 -3.61 -3.57 -3.50 -3.46 -3.41 -3.37 -3.27 2.03 2.16 3.61 3.81 4.76 4.77 4.87 4.89
0.5 of the way from U to Γ: -3.66 -3.59 -3.55 -3.48 -3.45 -3.40 -3.36 -3.25 2.05 2.17 3.47 3.84 4.75 4.77 4.88 4.90
0.6 of the way from U to Γ: -3.64 -3.58 -3.52 -3.46 -3.44 -3.40 -3.35 -3.23 2.07 2.18 3.31 3.89 4.74 4.76 4.88 4.90
0.7 of the way from U to Γ: -3.61 -3.57 -3.50 -3.45 -3.43 -3.39 -3.33 -3.21 2.09 2.19 3.16 3.95 4.74 4.75 4.88 4.90
0.8 of the way from U to Γ: -3.58 -3.56 -3.47 -3.46 -3.42 -3.38 -3.33 -3.20 2.10 2.20 3.04 4.01 4.74 4.75 4.89 4.90
0.9 of the way from U to Γ: -3.57 -3.54 -3.48 -3.45 -3.42 -3.37 -3.32 -3.19 2.10 2.20 2.96 4.07 4.73 4.74 4.89 4.90
0.1 of the way from Γ to V: -3.57 -3.54 -3.48 -3.45 -3.43 -3.37 -3.32 -3.19 2.11 2.20 2.96 4.07 4.73 4.74 4.89 4.90
0.2 of the way from Γ to V: -3.58 -3.57 -3.47 -3.46 -3.44 -3.38 -3.33 -3.21 2.11 2.19 3.05 4.02 4.73 4.75 4.89 4.90
0.3 of the way from Γ to V: -3.62 -3.58 -3.49 -3.46 -3.45 -3.39 -3.35 -3.23 2.10 2.17 3.17 3.97 4.74 4.75 4.89 4.90
0.4 of the way from Γ to V: -3.66 -3.60 -3.53 -3.47 -3.46 -3.41 -3.36 -3.27 2.10 2.15 3.33 3.92 4.74 4.76 4.89 4.90
0.5 of the way from Γ to V: -3.69 -3.61 -3.56 -3.49 -3.47 -3.43 -3.37 -3.30 2.10 2.13 3.49 3.88 4.75 4.77 4.89 4.90
0.6 of the way from Γ to V: -3.71 -3.63 -3.59 -3.51 -3.49 -3.45 -3.38 -3.34 2.10 2.10 3.64 3.86 4.76 4.78 4.88 4.89
0.7 of the way from Γ to V: -3.71 -3.65 -3.62 -3.54 -3.50 -3.48 -3.39 -3.36 2.08 2.09 3.76 3.85 4.77 4.79 4.88 4.89
0.8 of the way from Γ to V: -3.71 -3.67 -3.64 -3.56 -3.51 -3.50 -3.40 -3.37 2.07 2.09 3.84 3.86 4.78 4.80 4.88 4.89
0.9 of the way from Γ to V: -3.72 -3.66 -3.65 -3.58 -3.53 -3.52 -3.40 -3.38 2.06 2.09 3.86 3.88 4.79 4.80 4.87 4.88
The density of states per eV and atom, smeared by 0.1 eV, against the energy in eV from the valence top. An orbital's share counts only what lies in the atoms' spheres. Energies with no states are left out. Columns: total, O p, F p, Mn d, Sn s, Sn p, Sn d, up, down.
-8.0: 0.25 0.20 0.01 0.00 0.00 0.00 0.00 0.25 0.00
-7.8: 0.04 0.04 0.00 0.00 0.00 0.00 0.00 0.04 0.00
-7.2: 0.09 0.04 0.02 0.00 0.00 0.00 0.00 0.02 0.07
-7.0: 0.41 0.13 0.16 0.00 0.00 0.02 0.00 0.19 0.22
-6.8: 0.55 0.03 0.35 0.01 0.00 0.05 0.00 0.31 0.24
-6.6: 0.86 0.02 0.57 0.02 0.00 0.09 0.00 0.51 0.35
-6.4: 1.08 0.02 0.72 0.03 0.00 0.12 0.00 0.54 0.54
-6.2: 0.56 0.02 0.37 0.01 0.00 0.06 0.00 0.10 0.46
-6.0: 0.37 0.14 0.13 0.00 0.00 0.02 0.00 0.00 0.37
-5.8: 0.25 0.12 0.05 0.00 0.00 0.00 0.00 0.00 0.24
-5.6: 0.09 0.01 0.05 0.00 0.00 0.00 0.00 0.07 0.01
-5.4: 0.41 0.00 0.28 0.02 0.00 0.00 0.02 0.36 0.05
-5.2: 0.98 0.01 0.68 0.05 0.00 0.00 0.05 0.71 0.27
-5.0: 1.21 0.01 0.86 0.04 0.00 0.00 0.05 0.65 0.56
-4.8: 1.25 0.02 0.91 0.03 0.00 0.00 0.05 0.50 0.74
-4.6: 1.24 0.02 0.91 0.02 0.00 0.00 0.04 0.58 0.66
-4.4: 1.25 0.02 0.93 0.02 0.00 0.00 0.03 0.60 0.65
-4.2: 1.26 0.02 0.97 0.02 0.00 0.00 0.02 0.62 0.65
-4.0: 1.72 0.02 1.36 0.02 0.00 0.00 0.02 0.94 0.78
-3.8: 2.32 0.02 1.89 0.02 0.00 0.00 0.02 1.15 1.17
-3.6: 2.20 0.01 1.82 0.01 0.00 0.00 0.01 1.02 1.17
-3.4: 1.36 0.01 1.14 0.00 0.00 0.00 0.01 0.50 0.86
-3.2: 0.28 0.00 0.23 0.00 0.00 0.00 0.00 0.07 0.21
-3.0: 0.01 0.00 0.01 0.00 0.00 0.00 0.00 0.00 0.01
-1.6: 0.02 0.01 0.00 0.01 0.00 0.00 0.00 0.02 0.00
-1.4: 0.27 0.16 0.01 0.05 0.00 0.00 0.00 0.27 0.00
-1.2: 0.30 0.16 0.02 0.08 0.00 0.00 0.00 0.30 0.00
-1.0: 0.64 0.03 0.05 0.51 0.00 0.00 0.00 0.64 0.00
-0.8: 0.87 0.07 0.07 0.65 0.00 0.00 0.00 0.87 0.00
-0.6: 0.22 0.02 0.02 0.16 0.00 0.00 0.00 0.22 0.00
-0.4: 0.26 0.00 0.03 0.21 0.00 0.00 0.00 0.26 0.00
-0.2: 0.47 0.00 0.06 0.37 0.00 0.01 0.00 0.47 0.00
0.0: 0.28 0.00 0.04 0.22 0.00 0.00 0.00 0.28 0.00
0.2: 0.01 0.00 0.00 0.01 0.00 0.00 0.00 0.01 0.00
1.8: 0.02 0.01 0.00 0.00 0.00 0.00 0.00 0.00 0.02
2.0: 0.28 0.21 0.00 0.00 0.00 0.00 0.00 0.00 0.28
2.2: 0.25 0.18 0.00 0.00 0.00 0.00 0.00 0.00 0.25
2.4: 0.01 0.01 0.00 0.00 0.00 0.00 0.00 0.00 0.01
2.8: 0.02 0.00 0.00 0.00 0.00 0.00 0.00 0.01 0.00
3.0: 0.03 0.00 0.00 0.00 0.01 0.00 0.00 0.02 0.00
3.2: 0.06 0.00 0.01 0.00 0.01 0.00 0.00 0.03 0.02
3.4: 0.05 0.00 0.01 0.00 0.01 0.00 0.00 0.01 0.04
3.6: 0.11 0.00 0.02 0.01 0.03 0.00 0.00 0.03 0.08
3.8: 0.39 0.00 0.08 0.06 0.10 0.00 0.00 0.09 0.30
4.0: 0.16 0.00 0.04 0.02 0.04 0.00 0.00 0.06 0.10
4.2: 0.08 0.00 0.02 0.00 0.02 0.00 0.00 0.07 0.00
4.4: 0.08 0.00 0.03 0.00 0.02 0.00 0.00 0.08 0.00
4.6: 0.17 0.00 0.02 0.09 0.02 0.00 0.00 0.06 0.11
4.8: 0.92 0.00 0.05 0.71 0.02 0.00 0.00 0.05 0.87
5.0: 0.64 0.01 0.03 0.50 0.01 0.00 0.00 0.01 0.63
5.2: 0.07 0.00 0.00 0.05 0.00 0.00 0.00 0.00 0.07
5.4: 0.30 0.00 0.01 0.25 0.00 0.01 0.00 0.00 0.30
5.6: 0.50 0.00 0.03 0.41 0.00 0.01 0.00 0.00 0.50
5.8: 0.12 0.00 0.01 0.08 0.00 0.00 0.00 0.00 0.11
6.0: 0.08 0.00 0.01 0.05 0.00 0.00 0.00 0.00 0.08
6.2: 0.09 0.00 0.01 0.04 0.01 0.00 0.00 0.03 0.06
6.4: 0.13 0.00 0.02 0.02 0.01 0.01 0.00 0.09 0.03
6.6: 0.13 0.00 0.02 0.00 0.01 0.01 0.00 0.13 0.01
6.8: 0.04 0.00 0.01 0.00 0.00 0.00 0.00 0.03 0.01
7.0: 0.15 0.00 0.02 0.01 0.00 0.01 0.00 0.06 0.09
7.2: 0.27 0.00 0.04 0.01 0.01 0.02 0.00 0.12 0.15
7.4: 0.13 0.00 0.02 0.00 0.01 0.01 0.00 0.10 0.03
7.6: 0.05 0.00 0.01 0.00 0.00 0.00 0.00 0.05 0.00
7.8: 0.06 0.00 0.01 0.00 0.00 0.01 0.00 0.04 0.01
8.0: 0.24 0.00 0.03 0.00 0.00 0.03 0.00 0.08 0.16
8.2: 0.18 0.00 0.02 0.00 0.00 0.02 0.00 0.03 0.15
8.4: 0.15 0.00 0.02 0.00 0.00 0.02 0.00 0.09 0.06
8.6: 0.28 0.00 0.04 0.00 0.00 0.05 0.00 0.17 0.12
8.8: 0.25 0.00 0.03 0.00 0.00 0.05 0.00 0.15 0.10
9.0: 0.33 0.00 0.04 0.00 0.00 0.07 0.00 0.20 0.13
9.2: 0.42 0.01 0.05 0.00 0.00 0.09 0.00 0.23 0.18
9.4: 0.36 0.01 0.05 0.00 0.00 0.08 0.00 0.16 0.20
9.6: 0.37 0.01 0.05 0.00 0.00 0.09 0.00 0.20 0.17
9.8: 0.35 0.01 0.05 0.01 0.00 0.08 0.00 0.17 0.18
10.0: 0.34 0.01 0.05 0.00 0.00 0.08 0.00 0.20 0.14
10.2: 0.28 0.01 0.04 0.00 0.00 0.06 0.00 0.14 0.14
10.4: 0.27 0.01 0.04 0.00 0.00 0.05 0.00 0.17 0.10
10.6: 0.33 0.02 0.04 0.00 0.00 0.05 0.00 0.19 0.14
10.8: 0.32 0.01 0.04 0.00 0.00 0.04 0.00 0.15 0.17
11.0: 0.31 0.01 0.04 0.00 0.00 0.04 0.00 0.18 0.13
11.2: 0.35 0.01 0.05 0.01 0.00 0.05 0.00 0.19 0.16
11.4: 0.36 0.02 0.05 0.00 0.00 0.05 0.00 0.16 0.19
11.6: 0.33 0.01 0.04 0.00 0.00 0.04 0.00 0.18 0.15
11.8: 0.33 0.01 0.04 0.01 0.00 0.04 0.00 0.14 0.20
12.0: 0.32 0.01 0.04 0.01 0.00 0.03 0.00 0.17 0.16
12.2: 0.33 0.02 0.04 0.01 0.00 0.03 0.00 0.17 0.16
12.4: 0.33 0.01 0.04 0.00 0.00 0.02 0.00 0.17 0.16
12.6: 0.35 0.01 0.04 0.00 0.00 0.03 0.01 0.19 0.16
12.8: 0.41 0.02 0.05 0.00 0.00 0.03 0.01 0.18 0.22
13.0: 0.40 0.02 0.05 0.00 0.00 0.04 0.01 0.16 0.24
13.2: 0.37 0.01 0.04 0.00 0.00 0.03 0.01 0.16 0.22
13.4: 0.39 0.02 0.04 0.00 0.00 0.03 0.01 0.19 0.20
13.6: 0.39 0.01 0.04 0.00 0.00 0.03 0.01 0.19 0.20
13.8: 0.40 0.01 0.04 0.00 0.00 0.03 0.01 0.24 0.16
14.0: 0.44 0.01 0.05 0.00 0.00 0.03 0.02 0.20 0.23

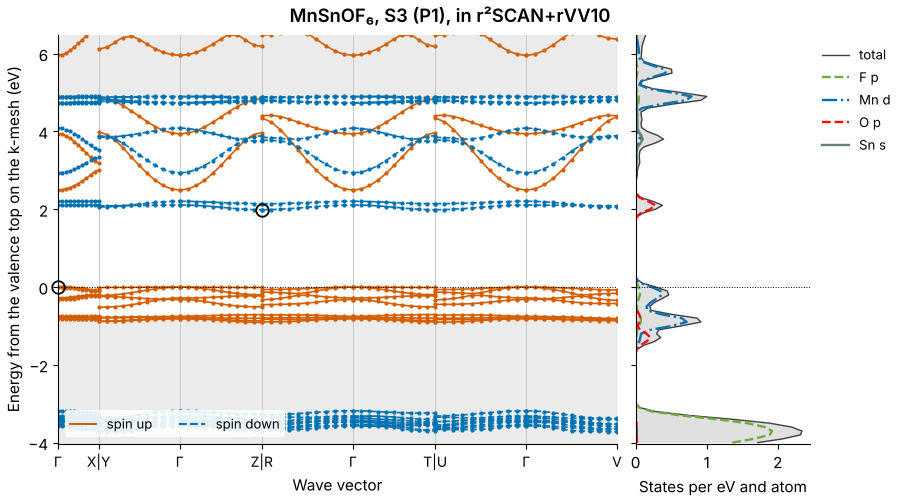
Bands and density of states of S3, in its cell of 18 atoms. The gap is 1.99 eV and indirect. The valence top lies at Γ with most weight on Mn d, and the conduction bottom at Z with most on O p. Dots are calculated levels and lines join them in order of energy; only 16 bands round the valence top were kept for each spin, and any others lie in the grey areas. Rings mark the band edges.

S4, an ordered state, has 36 atoms in the cell that was calculated.
Its relaxation, from the learned potential's structure, with the volume in Å³/atom, the pressure in GPa, the largest force in eV/Å and the energy in meV/atom above the last step's:
14.673 +1.62 0.498 +3.56
14.382 +2.38 0.501 +4.04
14.632 -0.14 0.051 +0.29
14.687 -0.04 0.049 +0.27
14.630 -0.07 0.012 0.00
Relaxed:
P222; a 8.047, b 8.056, c 8.125, α 90.0, β 90.0, γ 90.0
Mn 4u 0.749 0.251 0.746
Sn 4u 0.243 0.250 0.757
O 2l 0.575 0.500 0.500
O 2p 0.500 0.925 0.500
F 4u 0.784 0.243 0.487
F 4u 0.487 0.286 0.750
F 4u 0.003 0.209 0.775
F 4u 0.739 0.256 0.002
F 4u 0.204 0.508 0.247
F 4u 0.718 0.993 0.759
Mn has 6 F at 2.08–2.13 Å; Sn has 6 F at 1.97–1.99 Å; O–O contacts of 1.20 Å.
By those neighbours, no two Mn share an anion; no two Sn share an anion. All the bonds between cations and anions together form isolated groups and a three-dimensional network.

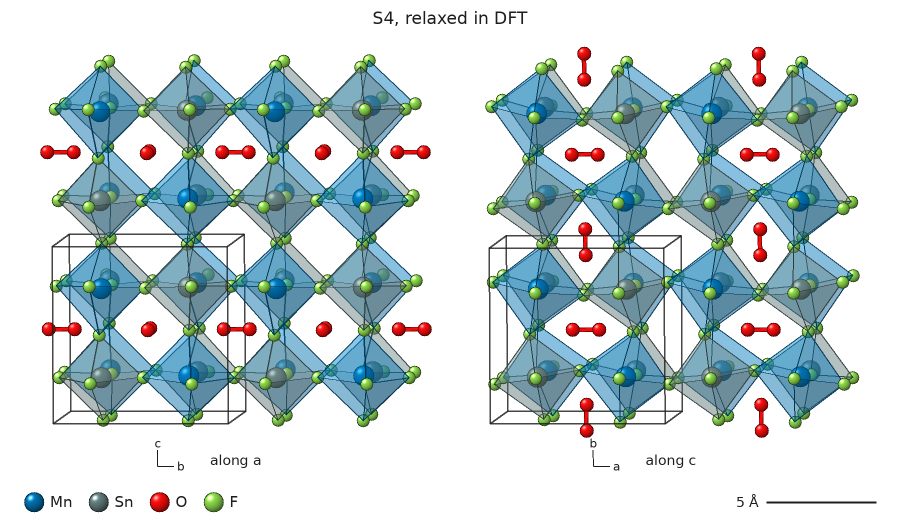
S4, relaxed in DFT, seen along a (left) and along c (right), with its conventional cell outlined. Polyhedra are drawn round Mn and Sn.

Volume 14.63 Å³/atom. Energy +4.7 meV/atom above DFT's lowest, where the learned potential had +4.6 above its own lowest of these.
On the final k-mesh, 3×3×3, the largest force is 0.012 eV/Å.
The gap is 1.63 eV, and the smallest direct one 2.07 eV.
The valence top lies at k = (0.000, 0.000, 0.000) in the calculated cell's axes in the up spin, and is 78% Mn d and 19% F p, 2-fold degenerate or nearly so. Its inverse masses along x, y and z, as a mean over those bands, are 0.01, 0.51 and 0.63 per electron mass.
The conduction bottom lies at k = (0.333, 0.000, 0.333) in the calculated cell's axes in the down spin, and is 91% O p and 5% F p. Its inverse masses along x, y and z are 0.04, 0.15 and 0.01 per electron mass.
The net moment's size is 24.00 μB for the 36 atoms, with O 0.86 and Mn 4.50 in the atoms' spheres.
The relaxation and the bands in r²SCAN+rVV10 took 7840 s on 16 CPU cores (AMD EPYC).
The density of states per eV and atom, smeared by 0.1 eV, against the energy in eV from the valence top. An orbital's share counts only what lies in the atoms' spheres. Energies with no states are left out. Columns: total, O p, F p, Mn d, Sn s, Sn p, Sn d, up, down.
-7.8: 0.06 0.04 0.00 0.00 0.00 0.00 0.00 0.00 0.06
-7.6: 0.19 0.13 0.02 0.00 0.00 0.00 0.00 0.01 0.18
-7.4: 0.22 0.02 0.13 0.00 0.00 0.02 0.00 0.18 0.04
-7.2: 0.53 0.01 0.35 0.01 0.00 0.06 0.00 0.34 0.19
-7.0: 0.88 0.02 0.58 0.03 0.00 0.10 0.00 0.53 0.36
-6.8: 1.08 0.05 0.70 0.02 0.00 0.12 0.00 0.46 0.61
-6.6: 0.68 0.06 0.43 0.01 0.00 0.07 0.00 0.15 0.53
-6.4: 0.41 0.15 0.15 0.00 0.00 0.02 0.00 0.01 0.40
-6.2: 0.12 0.05 0.04 0.00 0.00 0.00 0.00 0.00 0.12
-6.0: 0.05 0.00 0.03 0.00 0.00 0.00 0.00 0.05 0.00
-5.8: 0.14 0.00 0.10 0.01 0.00 0.00 0.01 0.12 0.02
-5.6: 0.50 0.00 0.35 0.03 0.00 0.00 0.03 0.43 0.07
-5.4: 1.13 0.01 0.81 0.04 0.00 0.00 0.06 0.82 0.31
-5.2: 1.46 0.01 1.06 0.04 0.00 0.00 0.07 0.66 0.81
-5.0: 1.42 0.02 1.04 0.04 0.00 0.00 0.05 0.61 0.81
-4.8: 1.20 0.02 0.89 0.02 0.00 0.00 0.02 0.57 0.63
-4.6: 1.68 0.03 1.28 0.02 0.00 0.00 0.02 0.97 0.71
-4.4: 2.16 0.03 1.70 0.02 0.00 0.00 0.02 1.09 1.07
-4.2: 2.47 0.03 1.99 0.01 0.00 0.00 0.01 1.12 1.36
-4.0: 1.74 0.02 1.42 0.01 0.00 0.00 0.01 0.73 1.01
-3.8: 1.24 0.01 1.04 0.00 0.00 0.00 0.00 0.53 0.72
-3.6: 0.35 0.00 0.30 0.00 0.00 0.00 0.00 0.09 0.27
-3.4: 0.01 0.00 0.01 0.00 0.00 0.00 0.00 0.00 0.01
-1.8: 0.04 0.02 0.00 0.01 0.00 0.00 0.00 0.04 0.00
-1.6: 0.39 0.24 0.03 0.06 0.00 0.00 0.00 0.39 0.00
-1.4: 0.57 0.09 0.04 0.38 0.00 0.00 0.00 0.57 0.00
-1.2: 1.13 0.07 0.08 0.88 0.00 0.00 0.00 1.13 0.00
-1.0: 0.11 0.01 0.01 0.08 0.00 0.00 0.00 0.11 0.00
-0.8: 0.05 0.00 0.00 0.04 0.00 0.00 0.00 0.05 0.00
-0.6: 0.21 0.00 0.02 0.17 0.01 0.00 0.00 0.21 0.00
-0.4: 0.21 0.00 0.02 0.17 0.00 0.00 0.00 0.21 0.00
-0.2: 0.46 0.00 0.07 0.37 0.00 0.01 0.00 0.46 0.00
0.0: 0.16 0.00 0.03 0.12 0.00 0.00 0.00 0.16 0.00
0.2: 0.01 0.00 0.00 0.01 0.00 0.00 0.00 0.01 0.00
1.4: 0.01 0.01 0.00 0.00 0.00 0.00 0.00 0.00 0.01
1.6: 0.23 0.17 0.01 0.00 0.00 0.00 0.00 0.00 0.23
1.8: 0.29 0.22 0.01 0.00 0.00 0.00 0.00 0.00 0.29
2.0: 0.02 0.02 0.00 0.00 0.00 0.00 0.00 0.00 0.02
2.4: 0.02 0.00 0.00 0.00 0.00 0.00 0.00 0.01 0.00
2.6: 0.02 0.00 0.00 0.00 0.01 0.00 0.00 0.02 0.00
2.8: 0.07 0.00 0.01 0.00 0.02 0.00 0.00 0.04 0.02
3.0: 0.09 0.00 0.02 0.00 0.02 0.00 0.00 0.03 0.05
3.2: 0.17 0.00 0.03 0.02 0.05 0.00 0.00 0.02 0.15
3.4: 0.23 0.00 0.05 0.03 0.06 0.00 0.00 0.01 0.22
3.6: 0.20 0.00 0.05 0.02 0.06 0.00 0.00 0.11 0.09
3.8: 0.16 0.00 0.05 0.00 0.04 0.00 0.00 0.15 0.00
4.0: 0.05 0.00 0.02 0.00 0.01 0.00 0.00 0.05 0.00
4.2: 0.09 0.00 0.03 0.02 0.02 0.00 0.00 0.08 0.01
4.4: 0.71 0.00 0.03 0.57 0.01 0.00 0.00 0.02 0.69
4.6: 0.92 0.00 0.03 0.76 0.00 0.00 0.00 0.00 0.92
4.8: 0.03 0.00 0.00 0.03 0.00 0.00 0.00 0.00 0.03
5.2: 0.03 0.00 0.00 0.02 0.00 0.00 0.00 0.00 0.03
5.4: 0.42 0.00 0.02 0.35 0.00 0.01 0.00 0.00 0.42
5.6: 0.38 0.00 0.03 0.30 0.00 0.01 0.00 0.00 0.38
5.8: 0.15 0.00 0.01 0.10 0.00 0.00 0.00 0.00 0.15
6.0: 0.08 0.00 0.01 0.04 0.00 0.00 0.00 0.03 0.05
6.2: 0.14 0.00 0.02 0.03 0.00 0.01 0.00 0.09 0.05
6.4: 0.11 0.00 0.02 0.02 0.00 0.01 0.00 0.09 0.02
6.6: 0.14 0.00 0.02 0.00 0.01 0.01 0.00 0.12 0.01
6.8: 0.15 0.00 0.02 0.00 0.01 0.01 0.00 0.07 0.09
7.0: 0.21 0.00 0.03 0.00 0.01 0.02 0.00 0.11 0.10
7.2: 0.23 0.00 0.03 0.01 0.01 0.02 0.00 0.06 0.17
7.4: 0.15 0.00 0.02 0.00 0.00 0.01 0.00 0.05 0.10
7.6: 0.12 0.00 0.02 0.00 0.00 0.01 0.00 0.07 0.05
7.8: 0.21 0.00 0.03 0.00 0.00 0.02 0.00 0.13 0.08
8.0: 0.28 0.00 0.04 0.00 0.00 0.03 0.00 0.16 0.13
8.2: 0.30 0.00 0.04 0.00 0.00 0.03 0.00 0.15 0.15
8.4: 0.26 0.00 0.03 0.00 0.00 0.04 0.00 0.19 0.07
8.6: 0.23 0.00 0.02 0.00 0.00 0.05 0.00 0.13 0.10
8.8: 0.36 0.01 0.04 0.00 0.00 0.07 0.00 0.16 0.20
9.0: 0.35 0.00 0.04 0.00 0.00 0.07 0.00 0.18 0.17
9.2: 0.32 0.00 0.04 0.00 0.00 0.08 0.00 0.17 0.15
9.4: 0.40 0.01 0.05 0.01 0.00 0.09 0.00 0.20 0.20
9.6: 0.41 0.01 0.05 0.01 0.00 0.09 0.00 0.20 0.22
9.8: 0.37 0.01 0.05 0.00 0.00 0.07 0.00 0.20 0.17
10.0: 0.30 0.01 0.04 0.00 0.00 0.06 0.00 0.16 0.14
10.2: 0.33 0.02 0.04 0.00 0.00 0.06 0.00 0.13 0.20
10.4: 0.27 0.01 0.03 0.00 0.00 0.05 0.00 0.16 0.10
10.6: 0.24 0.01 0.03 0.00 0.00 0.05 0.00 0.14 0.10
10.8: 0.23 0.01 0.03 0.00 0.00 0.04 0.00 0.10 0.13
11.0: 0.18 0.01 0.02 0.00 0.00 0.03 0.00 0.08 0.11

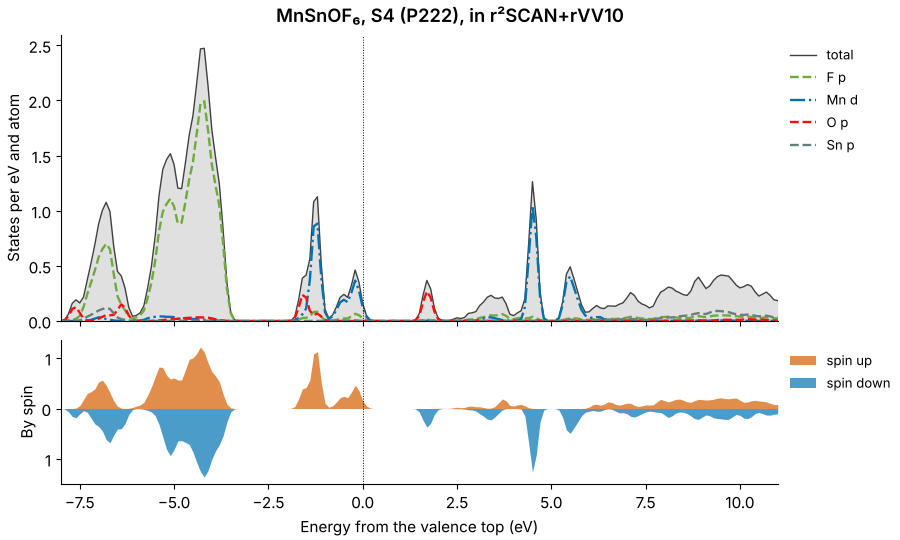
Density of states of S4, smeared by 0.1 eV. The gap on the k-mesh is 1.63 eV. The valence top has most weight on Mn d, and the conduction bottom on O p. No bands along a path were calculated for this cell of 36 atoms.

S5, an ordered state, has 36 atoms in the cell that was calculated.
Its relaxation, from the learned potential's structure, with the volume in Å³/atom, the pressure in GPa, the largest force in eV/Å and the energy in meV/atom above the last step's:
14.721 +1.63 0.508 +3.41
14.428 +2.33 0.494 +3.64
14.642 -0.12 0.049 +0.21
14.750 0.00 0.048 +0.25
14.670 +0.07 0.007 0.00
Relaxed:
Pccm; a 8.050, b 8.064, c 8.136, α 90.0, β 90.0, γ 90.0
Mn 4q 0.245 0.751 0.500
Sn 4q 0.259 0.744 0.000
O 4k 0.000 0.925 0.250
F 4q 0.296 0.497 0.500
F 4q 0.223 0.013 0.500
F 8r 0.735 0.262 0.757
F 4q 0.501 0.790 0.500
F 4q 0.985 0.703 0.500
Mn has 6 F at 2.08–2.13 Å; Sn has 6 F at 1.97–1.99 Å; O–O contacts of 1.20 Å.
By those neighbours, no two Mn share an anion; no two Sn share an anion. All the bonds between cations and anions together form isolated groups and a three-dimensional network.

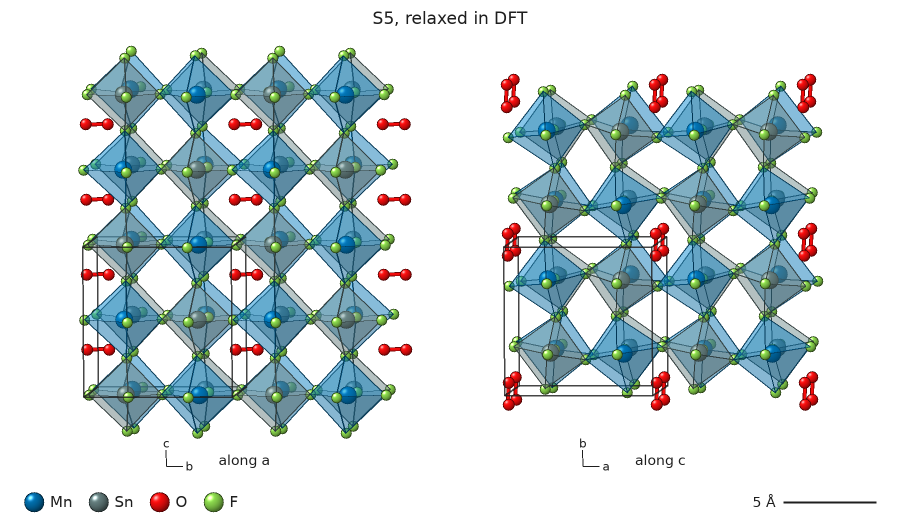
S5, relaxed in DFT, seen along a (left) and along c (right), with its conventional cell outlined. Polyhedra are drawn round Mn and Sn.

Volume 14.67 Å³/atom. Energy +6.3 meV/atom above DFT's lowest, where the learned potential had +6.0 above its own lowest of these.
On the final k-mesh, 3×3×3, the largest force is 0.011 eV/Å.
The gap is 1.70 eV, and the smallest direct one 2.08 eV.
The valence top lies at k = (0.000, 0.000, 0.000) in the calculated cell's axes in the up spin, and is 78% Mn d and 19% F p, 2-fold degenerate or nearly so. Its inverse masses along x, y and z, as a mean over those bands, are 0.03, 0.33 and 0.71 per electron mass.
The conduction bottom lies at k = (0.000, 0.333, 0.000) in the calculated cell's axes in the down spin, and is 92% O p and 4% F p. Its inverse masses along x, y and z are 0.00, 0.04 and 0.09 per electron mass.
The net moment's size is 24.00 μB for the 36 atoms, with O 0.86 and Mn 4.50 in the atoms' spheres.
The relaxation and the bands in r²SCAN+rVV10 took 7197 s on 16 CPU cores (AMD EPYC).
The density of states per eV and atom, smeared by 0.1 eV, against the energy in eV from the valence top. An orbital's share counts only what lies in the atoms' spheres. Energies with no states are left out. Columns: total, O p, F p, Mn d, Sn s, Sn p, Sn d, up, down.
-7.8: 0.01 0.01 0.00 0.00 0.00 0.00 0.00 0.00 0.01
-7.6: 0.19 0.12 0.02 0.00 0.00 0.00 0.00 0.01 0.18
-7.4: 0.27 0.06 0.13 0.00 0.00 0.02 0.00 0.18 0.10
-7.2: 0.51 0.01 0.34 0.01 0.00 0.05 0.00 0.32 0.19
-7.0: 0.87 0.02 0.57 0.03 0.00 0.09 0.00 0.54 0.33
-6.8: 1.09 0.05 0.71 0.02 0.00 0.12 0.00 0.46 0.63
-6.6: 0.73 0.07 0.45 0.01 0.00 0.07 0.00 0.15 0.58
-6.4: 0.28 0.09 0.11 0.00 0.00 0.01 0.00 0.01 0.27
-6.2: 0.19 0.09 0.05 0.00 0.00 0.00 0.00 0.00 0.18
-6.0: 0.08 0.02 0.04 0.00 0.00 0.00 0.00 0.05 0.04
-5.8: 0.13 0.00 0.09 0.01 0.00 0.00 0.01 0.11 0.01
-5.6: 0.48 0.00 0.33 0.03 0.00 0.00 0.03 0.41 0.06
-5.4: 1.12 0.01 0.80 0.04 0.00 0.00 0.06 0.82 0.30
-5.2: 1.44 0.01 1.05 0.04 0.00 0.00 0.07 0.66 0.79
-5.0: 1.42 0.02 1.04 0.04 0.00 0.00 0.05 0.59 0.83
-4.8: 1.23 0.02 0.91 0.02 0.00 0.00 0.02 0.60 0.63
-4.6: 1.70 0.03 1.30 0.02 0.00 0.00 0.02 0.99 0.71
-4.4: 2.08 0.04 1.63 0.02 0.00 0.00 0.02 1.01 1.06
-4.2: 2.48 0.04 1.99 0.01 0.00 0.00 0.01 1.14 1.33
-4.0: 1.76 0.02 1.44 0.01 0.00 0.00 0.01 0.74 1.01
-3.8: 1.27 0.01 1.06 0.00 0.00 0.00 0.00 0.54 0.73
-3.6: 0.40 0.00 0.34 0.00 0.00 0.00 0.00 0.11 0.29
-3.4: 0.02 0.00 0.01 0.00 0.00 0.00 0.00 0.00 0.01
-1.8: 0.01 0.01 0.00 0.00 0.00 0.00 0.00 0.01 0.00
-1.6: 0.27 0.15 0.02 0.06 0.00 0.00 0.00 0.27 0.00
-1.4: 0.67 0.16 0.05 0.39 0.00 0.00 0.00 0.67 0.00
-1.2: 1.14 0.10 0.09 0.87 0.00 0.00 0.00 1.14 0.00
-1.0: 0.14 0.02 0.01 0.10 0.00 0.00 0.00 0.14 0.00
-0.8: 0.06 0.00 0.00 0.04 0.00 0.00 0.00 0.06 0.00
-0.6: 0.21 0.00 0.02 0.17 0.01 0.00 0.00 0.21 0.00
-0.4: 0.21 0.00 0.02 0.17 0.00 0.00 0.00 0.21 0.00
-0.2: 0.46 0.00 0.07 0.37 0.00 0.01 0.00 0.46 0.00
0.0: 0.16 0.00 0.03 0.13 0.00 0.00 0.00 0.16 0.00
0.2: 0.01 0.00 0.00 0.01 0.00 0.00 0.00 0.01 0.00
1.6: 0.09 0.06 0.00 0.00 0.00 0.00 0.00 0.00 0.09
1.8: 0.38 0.28 0.01 0.00 0.00 0.00 0.00 0.00 0.38
2.0: 0.09 0.06 0.00 0.00 0.00 0.00 0.00 0.00 0.09
2.4: 0.01 0.00 0.00 0.00 0.00 0.00 0.00 0.01 0.00
2.6: 0.02 0.00 0.00 0.00 0.01 0.00 0.00 0.02 0.00
2.8: 0.06 0.00 0.01 0.00 0.02 0.00 0.00 0.04 0.02
3.0: 0.08 0.00 0.02 0.00 0.02 0.00 0.00 0.03 0.04
3.2: 0.17 0.00 0.03 0.02 0.04 0.00 0.00 0.02 0.14
3.4: 0.23 0.00 0.05 0.03 0.06 0.00 0.00 0.01 0.23
3.6: 0.20 0.00 0.05 0.02 0.05 0.00 0.00 0.09 0.11
3.8: 0.17 0.00 0.05 0.01 0.05 0.00 0.00 0.17 0.01
4.0: 0.04 0.00 0.01 0.00 0.01 0.00 0.00 0.04 0.00
4.2: 0.09 0.00 0.03 0.01 0.02 0.00 0.00 0.08 0.01
4.4: 0.69 0.00 0.03 0.56 0.01 0.00 0.00 0.02 0.67
4.6: 0.94 0.00 0.03 0.78 0.00 0.00 0.00 0.00 0.94
4.8: 0.03 0.00 0.00 0.03 0.00 0.00 0.00 0.00 0.03
5.2: 0.03 0.00 0.00 0.02 0.00 0.00 0.00 0.00 0.03
5.4: 0.42 0.00 0.02 0.35 0.00 0.01 0.00 0.00 0.42
5.6: 0.38 0.00 0.02 0.30 0.00 0.01 0.00 0.00 0.38
5.8: 0.15 0.00 0.01 0.10 0.00 0.00 0.00 0.00 0.15
6.0: 0.10 0.00 0.01 0.04 0.00 0.01 0.00 0.04 0.05
6.2: 0.12 0.00 0.02 0.03 0.00 0.01 0.00 0.07 0.05
6.4: 0.13 0.00 0.02 0.02 0.00 0.01 0.00 0.10 0.03
6.6: 0.14 0.00 0.02 0.00 0.01 0.01 0.00 0.11 0.03
6.8: 0.12 0.00 0.02 0.00 0.01 0.01 0.00 0.07 0.06
7.0: 0.22 0.00 0.03 0.00 0.01 0.02 0.00 0.11 0.11
7.2: 0.24 0.00 0.03 0.01 0.01 0.02 0.00 0.06 0.17
7.4: 0.17 0.00 0.02 0.00 0.00 0.01 0.00 0.06 0.11
7.6: 0.11 0.00 0.02 0.00 0.00 0.01 0.00 0.07 0.04
7.8: 0.25 0.00 0.03 0.00 0.00 0.02 0.00 0.16 0.09
8.0: 0.27 0.00 0.03 0.00 0.00 0.03 0.00 0.12 0.15
8.2: 0.23 0.00 0.03 0.00 0.00 0.03 0.00 0.12 0.11
8.4: 0.29 0.00 0.03 0.00 0.00 0.04 0.00 0.21 0.08
8.6: 0.22 0.00 0.02 0.00 0.00 0.04 0.00 0.13 0.08
8.8: 0.34 0.00 0.04 0.00 0.00 0.06 0.00 0.13 0.21
9.0: 0.36 0.01 0.04 0.00 0.00 0.07 0.00 0.19 0.17
9.2: 0.32 0.00 0.04 0.00 0.00 0.08 0.00 0.20 0.11
9.4: 0.41 0.01 0.05 0.01 0.00 0.09 0.00 0.17 0.24
9.6: 0.41 0.01 0.05 0.01 0.00 0.09 0.00 0.19 0.21
9.8: 0.37 0.01 0.05 0.00 0.00 0.07 0.00 0.21 0.16
10.0: 0.28 0.01 0.04 0.00 0.00 0.05 0.00 0.14 0.14
10.2: 0.39 0.03 0.05 0.00 0.00 0.06 0.00 0.20 0.19
10.4: 0.25 0.02 0.03 0.00 0.00 0.04 0.00 0.16 0.09
10.6: 0.26 0.01 0.03 0.00 0.00 0.05 0.00 0.13 0.13
10.8: 0.24 0.01 0.03 0.00 0.00 0.04 0.00 0.11 0.13

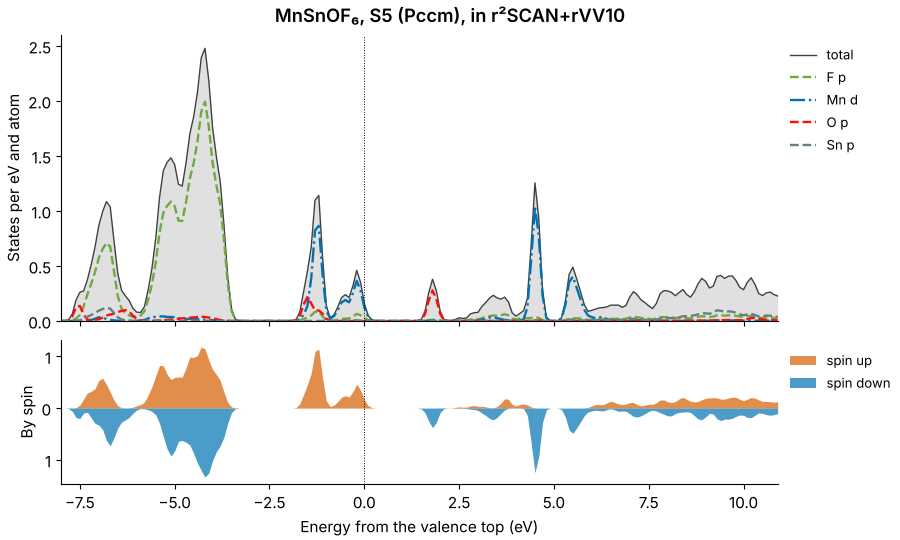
Density of states of S5, smeared by 0.1 eV. The gap on the k-mesh is 1.70 eV. The valence top has most weight on Mn d, and the conduction bottom on O p. No bands along a path were calculated for this cell of 36 atoms.

S6, an ordered state, has 36 atoms in the cell that was calculated.
Its relaxation, from the learned potential's structure, with the volume in Å³/atom, the pressure in GPa, the largest force in eV/Å and the energy in meV/atom above the last step's:
14.649 +1.50 0.480 +3.60
14.358 +2.42 0.484 +3.78
14.330 +0.35 0.071 +0.15
14.482 +0.17 0.016 +0.04
14.465 -0.01 0.009 0.00
Relaxed:
P4222; a 8.085, b 8.085, c 7.967, α 90.0, β 90.0, γ 90.0
Mn 4o 0.253 0.253 0.750
Sn 4n 0.242 0.758 0.750
O 4m 0.426 0.500 0.000
F 8p 0.514 0.241 0.784
F 8p 0.243 0.998 0.790
F 8p 0.800 0.727 0.007
Mn has 6 F at 2.09–2.13 Å; Sn has 6 F at 1.97–1.99 Å; O–O contacts of 1.20 Å.
By those neighbours, no two Mn share an anion; no two Sn share an anion. All the bonds between cations and anions together form isolated groups and a three-dimensional network.

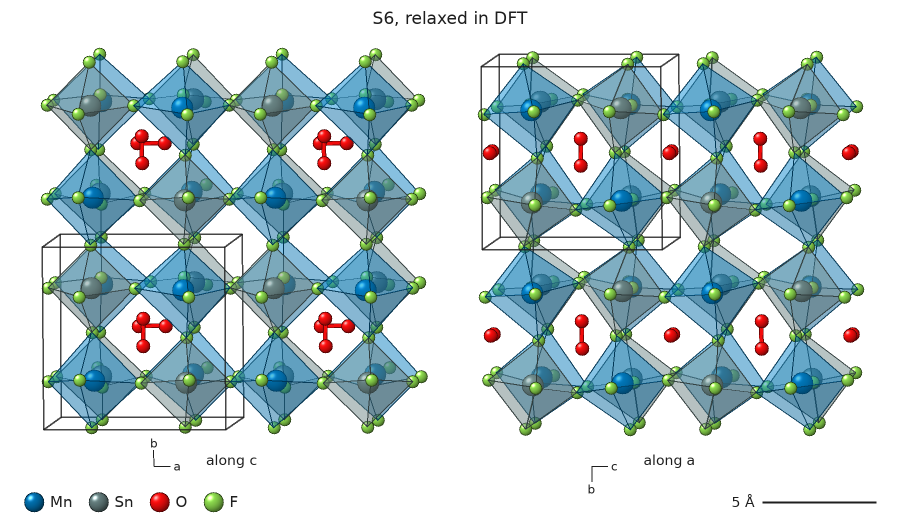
S6, relaxed in DFT, seen along c (left) and along a (right), with its conventional cell outlined. Polyhedra are drawn round Mn and Sn.

Volume 14.47 Å³/atom. Energy +6.2 meV/atom above DFT's lowest, where the learned potential had +6.6 above its own lowest of these.
On the final k-mesh, 3×3×3, the largest force is 0.013 eV/Å.
The gap is 1.74 eV, and the smallest direct one 2.11 eV.
The valence top lies at k = (0.333, 0.000, 0.000) in the calculated cell's axes in the up spin, and is 78% Mn d and 19% F p, 2-fold degenerate or nearly so. Its inverse masses along x, y and z, as a mean over those bands, are 0.62, 0.62 and 0.00 per electron mass.
The conduction bottom lies at k = (0.333, 0.333, 0.333) in the calculated cell's axes in the down spin, and is 92% O p and 4% F p. Its inverse masses along x, y and z are 0.00, 0.00 and 0.04 per electron mass.
The net moment's size is 24.00 μB for the 36 atoms, with O 0.86 and Mn 4.50 in the atoms' spheres.
The relaxation and the bands in r²SCAN+rVV10 took 6704 s on 16 CPU cores (AMD EPYC).
The density of states per eV and atom, smeared by 0.1 eV, against the energy in eV from the valence top. An orbital's share counts only what lies in the atoms' spheres. Energies with no states are left out. Columns: total, O p, F p, Mn d, Sn s, Sn p, Sn d, up, down.
-7.8: 0.02 0.01 0.00 0.00 0.00 0.00 0.00 0.00 0.02
-7.6: 0.21 0.14 0.02 0.00 0.00 0.00 0.00 0.00 0.21
-7.4: 0.16 0.04 0.08 0.00 0.00 0.01 0.00 0.10 0.06
-7.2: 0.45 0.00 0.30 0.01 0.00 0.05 0.00 0.33 0.12
-7.0: 0.80 0.02 0.53 0.03 0.00 0.09 0.00 0.46 0.34
-6.8: 1.08 0.06 0.69 0.02 0.00 0.11 0.00 0.53 0.55
-6.6: 0.86 0.06 0.55 0.01 0.00 0.09 0.00 0.22 0.64
-6.4: 0.42 0.12 0.19 0.00 0.00 0.02 0.00 0.02 0.40
-6.2: 0.14 0.06 0.04 0.00 0.00 0.00 0.00 0.00 0.14
-6.0: 0.08 0.02 0.04 0.00 0.00 0.00 0.00 0.04 0.04
-5.8: 0.12 0.00 0.08 0.01 0.00 0.00 0.01 0.10 0.01
-5.6: 0.45 0.00 0.32 0.03 0.00 0.00 0.03 0.40 0.06
-5.4: 1.01 0.00 0.72 0.04 0.00 0.00 0.05 0.74 0.27
-5.2: 1.40 0.01 1.01 0.04 0.00 0.00 0.06 0.68 0.72
-5.0: 1.43 0.02 1.04 0.04 0.00 0.00 0.05 0.60 0.83
-4.8: 1.20 0.02 0.89 0.02 0.00 0.00 0.03 0.60 0.60
-4.6: 1.68 0.03 1.28 0.02 0.00 0.00 0.02 0.92 0.77
-4.4: 1.93 0.03 1.51 0.02 0.00 0.00 0.02 0.98 0.95
-4.2: 2.50 0.03 2.00 0.01 0.00 0.00 0.02 1.20 1.29
-4.0: 1.95 0.03 1.59 0.01 0.00 0.00 0.01 0.82 1.12
-3.8: 1.43 0.01 1.20 0.00 0.00 0.00 0.00 0.60 0.83
-3.6: 0.41 0.00 0.35 0.00 0.00 0.00 0.00 0.10 0.31
-3.4: 0.01 0.00 0.01 0.00 0.00 0.00 0.00 0.00 0.01
-1.8: 0.01 0.01 0.00 0.00 0.00 0.00 0.00 0.01 0.00
-1.6: 0.30 0.18 0.02 0.06 0.00 0.00 0.00 0.30 0.00
-1.4: 0.58 0.15 0.04 0.33 0.00 0.00 0.00 0.58 0.00
-1.2: 1.15 0.08 0.08 0.90 0.00 0.00 0.00 1.15 0.00
-1.0: 0.17 0.02 0.01 0.12 0.00 0.00 0.00 0.17 0.00
-0.8: 0.03 0.00 0.00 0.02 0.00 0.00 0.00 0.03 0.00
-0.6: 0.19 0.00 0.02 0.15 0.01 0.00 0.00 0.19 0.00
-0.4: 0.24 0.00 0.03 0.19 0.00 0.00 0.00 0.24 0.00
-0.2: 0.46 0.00 0.07 0.37 0.00 0.01 0.00 0.46 0.00
0.0: 0.18 0.00 0.03 0.14 0.00 0.00 0.00 0.18 0.00
0.2: 0.01 0.00 0.00 0.01 0.00 0.00 0.00 0.01 0.00
1.6: 0.10 0.08 0.00 0.00 0.00 0.00 0.00 0.00 0.10
1.8: 0.42 0.30 0.01 0.00 0.00 0.00 0.00 0.00 0.41
2.0: 0.04 0.03 0.00 0.00 0.00 0.00 0.00 0.00 0.04
2.4: 0.01 0.00 0.00 0.00 0.00 0.00 0.00 0.01 0.00
2.6: 0.03 0.00 0.00 0.00 0.01 0.00 0.00 0.02 0.00
2.8: 0.06 0.00 0.01 0.00 0.01 0.00 0.00 0.04 0.02
3.0: 0.07 0.00 0.02 0.00 0.02 0.00 0.00 0.04 0.04
3.2: 0.16 0.00 0.03 0.02 0.04 0.00 0.00 0.03 0.13
3.4: 0.24 0.00 0.05 0.03 0.06 0.00 0.00 0.01 0.23
3.6: 0.21 0.00 0.05 0.02 0.06 0.00 0.00 0.09 0.12
3.8: 0.18 0.00 0.05 0.01 0.05 0.00 0.00 0.17 0.01
4.0: 0.05 0.00 0.02 0.00 0.01 0.00 0.00 0.05 0.00
4.2: 0.09 0.00 0.03 0.01 0.02 0.00 0.00 0.08 0.01
4.4: 0.56 0.00 0.02 0.45 0.01 0.00 0.00 0.02 0.54
4.6: 1.05 0.01 0.03 0.87 0.00 0.00 0.00 0.00 1.05
4.8: 0.06 0.00 0.00 0.05 0.00 0.00 0.00 0.00 0.06
5.2: 0.02 0.00 0.00 0.02 0.00 0.00 0.00 0.00 0.02
5.4: 0.40 0.00 0.02 0.33 0.00 0.01 0.00 0.00 0.40
5.6: 0.40 0.00 0.03 0.32 0.00 0.01 0.00 0.00 0.40
5.8: 0.16 0.00 0.01 0.11 0.00 0.00 0.00 0.00 0.16
6.0: 0.08 0.00 0.01 0.04 0.00 0.00 0.00 0.03 0.06
6.2: 0.13 0.00 0.02 0.04 0.00 0.01 0.00 0.08 0.06
6.4: 0.10 0.00 0.01 0.01 0.00 0.01 0.00 0.08 0.02
6.6: 0.13 0.00 0.02 0.00 0.00 0.01 0.00 0.13 0.01
6.8: 0.13 0.00 0.02 0.00 0.00 0.01 0.00 0.06 0.07
7.0: 0.19 0.00 0.03 0.00 0.01 0.02 0.00 0.11 0.08
7.2: 0.23 0.00 0.03 0.01 0.01 0.02 0.00 0.06 0.17
7.4: 0.16 0.00 0.02 0.00 0.01 0.01 0.00 0.04 0.11
7.6: 0.15 0.00 0.02 0.00 0.00 0.01 0.00 0.09 0.06
7.8: 0.18 0.00 0.03 0.00 0.00 0.02 0.00 0.08 0.10
8.0: 0.24 0.00 0.03 0.00 0.00 0.03 0.00 0.17 0.07
8.2: 0.29 0.00 0.04 0.00 0.00 0.03 0.00 0.13 0.17
8.4: 0.31 0.00 0.04 0.00 0.00 0.04 0.00 0.21 0.10
8.6: 0.22 0.00 0.02 0.00 0.00 0.05 0.00 0.13 0.09
8.8: 0.30 0.00 0.03 0.00 0.00 0.06 0.00 0.13 0.17
9.0: 0.36 0.00 0.04 0.00 0.00 0.07 0.00 0.17 0.19
9.2: 0.35 0.00 0.04 0.00 0.00 0.08 0.00 0.22 0.13
9.4: 0.37 0.01 0.05 0.01 0.00 0.09 0.00 0.16 0.21
9.6: 0.40 0.01 0.05 0.01 0.00 0.09 0.00 0.19 0.22
9.8: 0.35 0.01 0.05 0.00 0.00 0.06 0.00 0.19 0.16
10.0: 0.33 0.01 0.04 0.00 0.00 0.06 0.00 0.21 0.13
10.2: 0.33 0.01 0.04 0.00 0.00 0.06 0.00 0.14 0.20
10.4: 0.33 0.03 0.04 0.00 0.00 0.05 0.00 0.18 0.15
10.6: 0.24 0.01 0.03 0.00 0.00 0.04 0.00 0.12 0.13

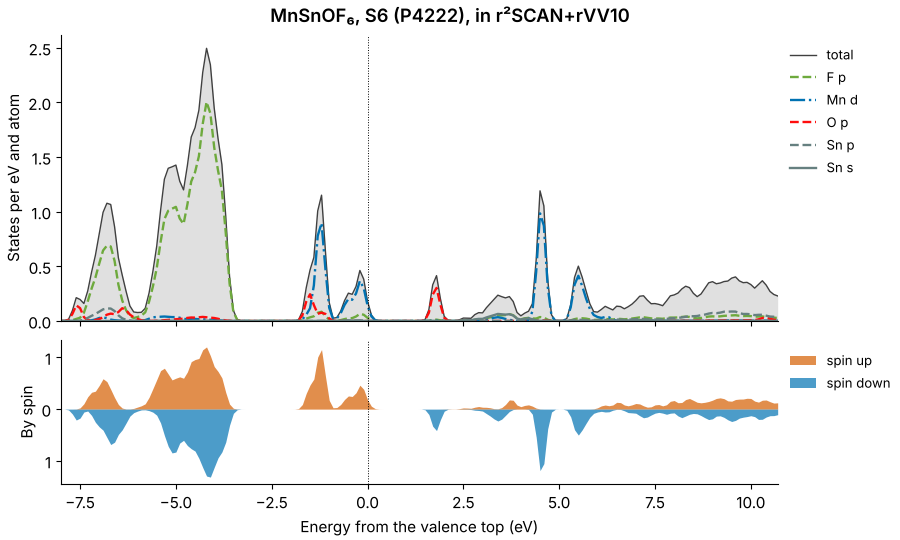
Density of states of S6, smeared by 0.1 eV. The gap on the k-mesh is 1.74 eV. The valence top has most weight on Mn d, and the conduction bottom on O p. No bands along a path were calculated for this cell of 36 atoms.

S62, an ordered state, has 36 atoms in the cell that was calculated.
Relaxed:
P1; a 6.600, b 8.094, c 10.944, α 90.0, β 93.1, γ 90.0
Mn 0.555 0.258 0.319
Mn 0.456 0.758 0.677
Mn 0.984 0.758 0.182
Mn 0.979 0.258 0.814
Sn 0.528 0.258 0.672
Sn 0.563 0.759 0.320
Sn 0.977 0.258 0.179
Sn 0.031 0.758 0.816
O 0.397 0.018 0.028
O 0.393 0.500 0.030
O 0.555 0.995 0.980
O 0.550 0.522 0.980
F 0.253 0.257 0.732
F 0.278 0.759 0.256
F 0.659 0.259 0.839
F 0.661 0.758 0.153
F 0.488 0.759 0.491
F 0.448 0.258 0.495
F 0.128 0.759 0.647
F 0.881 0.259 0.348
F 0.680 0.260 0.142
F 0.018 0.514 0.817
F 0.982 0.014 0.178
F 0.329 0.759 0.850
F 0.991 0.758 0.992
F 0.035 0.258 0.004
F 0.558 0.003 0.323
F 0.508 0.502 0.670
F 0.015 0.002 0.818
F 0.265 0.257 0.237
F 0.986 0.502 0.178
F 0.743 0.757 0.764
F 0.859 0.759 0.361
F 0.819 0.259 0.635
F 0.557 0.515 0.324
F 0.511 0.014 0.670
Mn has 6 F at 2.05–2.18 Å; Sn has 6 F at 1.96–1.99 Å; O–O contacts of 1.21 Å.
By those neighbours, no two Mn share an anion; no two Sn share an anion. All the bonds between cations and anions together form isolated groups and a three-dimensional network.
Volume 16.21 Å³/atom. Energy +21.7 meV/atom above DFT's lowest, where the learned potential had +15.6 above its own lowest of these.
On the final k-mesh, 4×3×2, the largest force is 0.022 eV/Å.
The gap is 2.21 eV, and direct to within 0.005 eV.
The valence top lies at k = (0.000, 0.000, 0.500) in the calculated cell's axes in the up spin, and is 79% Mn d and 18% F p. Its inverse masses along x, y and z are 0.06, 0.51 and 0.03 per electron mass.
The conduction bottom lies at k = (0.000, 0.000, 0.000) in the calculated cell's axes in the up spin, and is 42% Sn s, 24% F p, 19% F s and 10% Mn s. Its inverse masses along x, y and z are 1.56, 1.52 and 1.61 per electron mass.
The net moment's size is 24.00 μB for the 36 atoms, with O 0.85 to 0.89 and Mn 4.49 in the atoms' spheres.
The relaxation and the bands in r²SCAN+rVV10 took 8412 s on 16 CPU cores (AMD EPYC).

S7, an ordered state, has 36 atoms in the cell that was calculated.
Its relaxation, from the learned potential's structure, with the volume in Å³/atom, the pressure in GPa, the largest force in eV/Å and the energy in meV/atom above the last step's:
14.925 +1.60 0.507 +3.18
15.226 +0.09 0.497 +4.16
14.960 +0.22 0.052 +0.04
14.966 +0.02 0.008 0.00
Relaxed:
C2/m; a 11.500, b 11.499, c 8.148, α 90.0, β 90.0, γ 90.0
Mn 4i 0.253 0.000 0.500
Mn 4g 0.500 0.247 0.000
Sn 4i 0.755 0.000 0.000
Sn 4h 0.500 0.256 0.500
O 4i 0.500 0.000 0.176
O 4i 0.500 0.000 0.324
F 8j 0.370 0.858 0.499
F 4i 0.250 0.000 0.757
F 8j 0.619 0.622 0.500
F 8j 0.499 0.250 0.743
F 8j 0.642 0.130 0.000
F 8j 0.878 0.881 0.001
F 4i 0.751 0.000 0.758
Mn has 6 F at 2.08–2.12 Å; Sn has 6 F at 1.97–1.99 Å; O–O contacts of 1.20 Å.
By those neighbours, no two Mn share an anion; no two Sn share an anion. All the bonds between cations and anions together form isolated groups and a three-dimensional network.

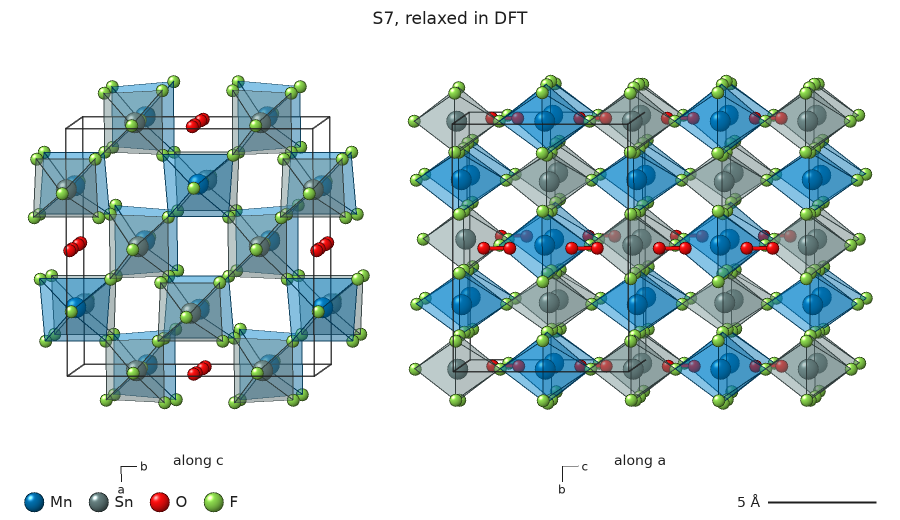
S7, relaxed in DFT, seen along c (left) and along a (right), with its conventional cell outlined. Polyhedra are drawn round Mn and Sn.

Volume 14.97 Å³/atom. Energy +8.8 meV/atom above DFT's lowest, where the learned potential had +7.4 above its own lowest of these.
On the final k-mesh, 3×3×3, the largest force is 0.011 eV/Å.
The gap is 1.60 eV, and the smallest direct one 2.02 eV.
The valence top lies at k = (0.333, 0.000, 0.000) in the calculated cell's axes in the up spin, and is 78% Mn d and 18% F p, 2-fold degenerate or nearly so. Its inverse masses along x, y and z, as a mean over those bands, are 0.33, 0.33 and 0.68 per electron mass.
The conduction bottom lies at k = (0.333, 0.333, 0.000) in the calculated cell's axes in the down spin, and is 91% O p and 6% F p, 2-fold degenerate or nearly so. Its inverse masses along x, y and z, as a mean over those bands, are 0.02, 0.02 and 0.23 per electron mass.
The net moment's size is 24.00 μB for the 36 atoms, with O 0.86 and Mn 4.50 in the atoms' spheres.
The relaxation and the bands in r²SCAN+rVV10 took 6442 s on 16 CPU cores (Intel(R) Xeon(R) Processor).
The density of states per eV and atom, smeared by 0.1 eV, against the energy in eV from the valence top. An orbital's share counts only what lies in the atoms' spheres. Energies with no states are left out. Columns: total, O p, F p, Mn d, Sn s, Sn p, Sn d, up, down.
-8.0: 0.06 0.05 0.00 0.00 0.00 0.00 0.00 0.01 0.05
-7.8: 0.06 0.04 0.00 0.00 0.00 0.00 0.00 0.00 0.06
-7.6: 0.04 0.01 0.02 0.00 0.00 0.00 0.00 0.03 0.01
-7.4: 0.36 0.05 0.20 0.00 0.00 0.03 0.00 0.25 0.11
-7.2: 0.63 0.04 0.39 0.02 0.00 0.06 0.00 0.34 0.29
-7.0: 0.91 0.04 0.59 0.03 0.00 0.10 0.00 0.54 0.38
-6.8: 1.07 0.04 0.71 0.02 0.00 0.12 0.00 0.41 0.66
-6.6: 0.51 0.06 0.31 0.00 0.00 0.05 0.00 0.09 0.42
-6.4: 0.36 0.16 0.11 0.00 0.00 0.01 0.00 0.00 0.36
-6.2: 0.13 0.05 0.04 0.00 0.00 0.00 0.00 0.00 0.13
-6.0: 0.05 0.00 0.03 0.00 0.00 0.00 0.00 0.05 0.00
-5.8: 0.13 0.00 0.09 0.01 0.00 0.00 0.01 0.12 0.01
-5.6: 0.49 0.00 0.34 0.04 0.00 0.00 0.04 0.43 0.06
-5.4: 1.24 0.01 0.89 0.05 0.00 0.00 0.07 0.94 0.30
-5.2: 1.56 0.01 1.14 0.04 0.00 0.00 0.07 0.65 0.91
-5.0: 1.41 0.02 1.03 0.03 0.00 0.00 0.05 0.58 0.83
-4.8: 1.23 0.02 0.91 0.02 0.00 0.00 0.02 0.59 0.63
-4.6: 1.75 0.03 1.34 0.02 0.00 0.00 0.02 1.00 0.75
-4.4: 2.20 0.03 1.74 0.01 0.00 0.00 0.02 1.08 1.12
-4.2: 2.31 0.03 1.86 0.01 0.00 0.00 0.01 1.02 1.29
-4.0: 1.53 0.01 1.26 0.01 0.00 0.00 0.00 0.64 0.89
-3.8: 1.23 0.00 1.04 0.00 0.00 0.00 0.00 0.56 0.67
-3.6: 0.41 0.00 0.35 0.00 0.00 0.00 0.00 0.11 0.30
-3.4: 0.02 0.00 0.01 0.00 0.00 0.00 0.00 0.00 0.01
-1.8: 0.02 0.02 0.00 0.00 0.00 0.00 0.00 0.02 0.00
-1.6: 0.41 0.26 0.03 0.05 0.00 0.00 0.00 0.41 0.00
-1.4: 0.61 0.10 0.05 0.41 0.00 0.00 0.00 0.61 0.00
-1.2: 1.10 0.05 0.09 0.88 0.00 0.00 0.00 1.10 0.00
-1.0: 0.09 0.00 0.01 0.07 0.00 0.00 0.00 0.09 0.00
-0.8: 0.09 0.00 0.01 0.07 0.00 0.00 0.00 0.09 0.00
-0.6: 0.22 0.00 0.02 0.17 0.01 0.00 0.00 0.22 0.00
-0.4: 0.18 0.00 0.02 0.14 0.00 0.00 0.00 0.18 0.00
-0.2: 0.45 0.00 0.06 0.36 0.00 0.01 0.00 0.45 0.00
0.0: 0.15 0.00 0.03 0.12 0.00 0.00 0.00 0.15 0.00
0.2: 0.01 0.00 0.00 0.01 0.00 0.00 0.00 0.01 0.00
1.4: 0.02 0.01 0.00 0.00 0.00 0.00 0.00 0.00 0.02
1.6: 0.24 0.18 0.01 0.00 0.00 0.00 0.00 0.00 0.24
1.8: 0.27 0.20 0.01 0.00 0.00 0.00 0.00 0.00 0.27
2.0: 0.03 0.02 0.00 0.00 0.00 0.00 0.00 0.00 0.03
2.4: 0.02 0.00 0.00 0.00 0.01 0.00 0.00 0.02 0.00
2.6: 0.02 0.00 0.00 0.00 0.01 0.00 0.00 0.01 0.01
2.8: 0.08 0.00 0.01 0.00 0.02 0.00 0.00 0.05 0.03
3.0: 0.10 0.00 0.02 0.01 0.03 0.00 0.00 0.03 0.07
3.2: 0.18 0.00 0.04 0.03 0.05 0.00 0.00 0.01 0.16
3.4: 0.22 0.00 0.05 0.03 0.06 0.00 0.00 0.01 0.21
3.6: 0.19 0.00 0.05 0.01 0.05 0.00 0.00 0.12 0.07
3.8: 0.15 0.00 0.04 0.00 0.04 0.00 0.00 0.14 0.00
4.0: 0.05 0.00 0.02 0.00 0.01 0.00 0.00 0.05 0.00
4.2: 0.10 0.00 0.03 0.02 0.02 0.00 0.00 0.08 0.02
4.4: 0.82 0.00 0.03 0.66 0.01 0.00 0.00 0.02 0.80
4.6: 0.81 0.00 0.02 0.68 0.00 0.00 0.00 0.00 0.81
4.8: 0.02 0.00 0.00 0.02 0.00 0.00 0.00 0.00 0.02
5.2: 0.03 0.00 0.00 0.03 0.00 0.00 0.00 0.00 0.03
5.4: 0.43 0.00 0.02 0.36 0.00 0.01 0.00 0.00 0.43
5.6: 0.37 0.00 0.02 0.29 0.00 0.01 0.00 0.00 0.37
5.8: 0.14 0.00 0.01 0.10 0.00 0.00 0.00 0.00 0.14
6.0: 0.09 0.00 0.01 0.03 0.00 0.01 0.00 0.04 0.05
6.2: 0.14 0.00 0.02 0.03 0.00 0.01 0.00 0.09 0.05
6.4: 0.13 0.00 0.02 0.02 0.01 0.01 0.00 0.10 0.03
6.6: 0.16 0.00 0.02 0.00 0.01 0.01 0.00 0.12 0.04
6.8: 0.19 0.00 0.03 0.00 0.01 0.02 0.00 0.08 0.10
7.0: 0.24 0.00 0.03 0.01 0.01 0.02 0.00 0.10 0.14
7.2: 0.20 0.00 0.03 0.01 0.01 0.01 0.00 0.06 0.14
7.4: 0.13 0.00 0.02 0.00 0.00 0.01 0.00 0.05 0.08
7.6: 0.11 0.00 0.01 0.00 0.00 0.01 0.00 0.06 0.05
7.8: 0.28 0.00 0.04 0.00 0.00 0.02 0.00 0.20 0.08
8.0: 0.32 0.00 0.04 0.00 0.00 0.03 0.00 0.14 0.18
8.2: 0.26 0.00 0.03 0.00 0.00 0.03 0.00 0.18 0.08
8.4: 0.22 0.00 0.02 0.00 0.00 0.04 0.00 0.15 0.07
8.6: 0.27 0.01 0.03 0.00 0.00 0.05 0.00 0.11 0.16
8.8: 0.38 0.01 0.04 0.00 0.00 0.06 0.00 0.19 0.19
9.0: 0.31 0.01 0.03 0.00 0.00 0.06 0.00 0.19 0.11
9.2: 0.37 0.01 0.05 0.01 0.00 0.09 0.00 0.17 0.20
9.4: 0.39 0.01 0.05 0.01 0.00 0.09 0.00 0.21 0.18
9.6: 0.42 0.01 0.05 0.01 0.00 0.09 0.00 0.18 0.24
9.8: 0.34 0.01 0.05 0.00 0.00 0.07 0.00 0.19 0.15
10.0: 0.33 0.01 0.04 0.00 0.00 0.07 0.00 0.17 0.15
10.2: 0.34 0.01 0.04 0.00 0.00 0.06 0.00 0.15 0.19
10.4: 0.20 0.01 0.02 0.00 0.00 0.04 0.00 0.13 0.07
10.6: 0.27 0.01 0.03 0.00 0.00 0.05 0.00 0.14 0.13
10.8: 0.29 0.01 0.04 0.00 0.00 0.04 0.00 0.14 0.15

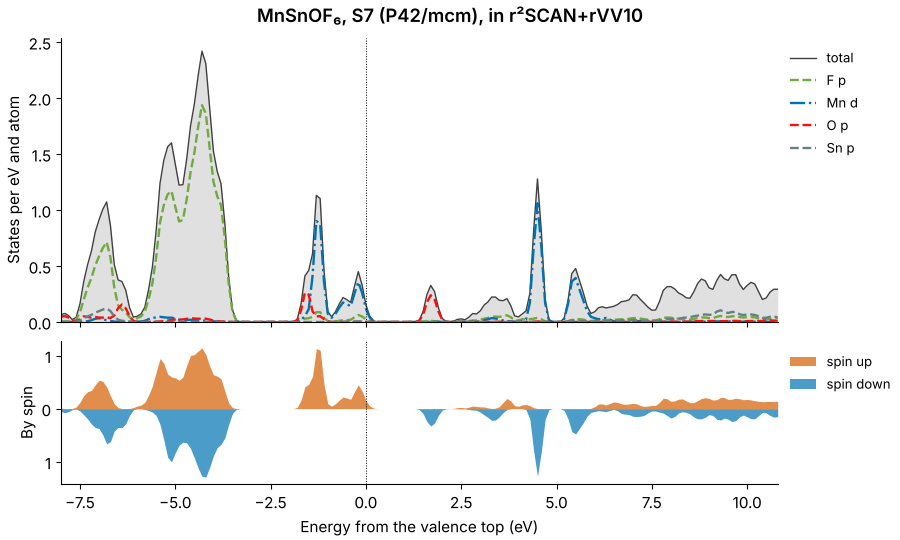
Density of states of S7, smeared by 0.1 eV. The gap on the k-mesh is 1.60 eV. The valence top has most weight on Mn d, and the conduction bottom on O p. No bands along a path were calculated for this cell of 36 atoms.

S8, an ordered state, has 36 atoms in the cell that was calculated.
Its relaxation, from the learned potential's structure, with the volume in Å³/atom, the pressure in GPa, the largest force in eV/Å and the energy in meV/atom above the last step's:
14.754 +1.60 0.500 +3.36
14.460 +2.49 0.500 +3.85
14.683 +0.05 0.056 +0.04
14.706 +0.12 0.012 0.00
Relaxed:
P222; a 8.058, b 8.080, c 8.131, α 90.0, β 90.0, γ 90.0
Mn 4u 0.248 0.753 0.250
Sn 4u 0.250 0.258 0.250
O 2n 0.000 0.074 0.500
O 2i 0.575 0.000 0.000
F 4u 0.216 0.014 0.250
F 4u 0.771 0.264 0.992
F 4u 0.008 0.295 0.262
F 4u 0.287 0.498 0.251
F 4u 0.507 0.225 0.762
F 4u 0.272 0.257 0.492
Mn has 6 F at 2.08–2.12 Å; Sn has 6 F at 1.97–1.99 Å; O–O contacts of 1.20 Å.
By those neighbours, no two Mn share an anion; no two Sn share an anion. All the bonds between cations and anions together form isolated groups and a three-dimensional network.

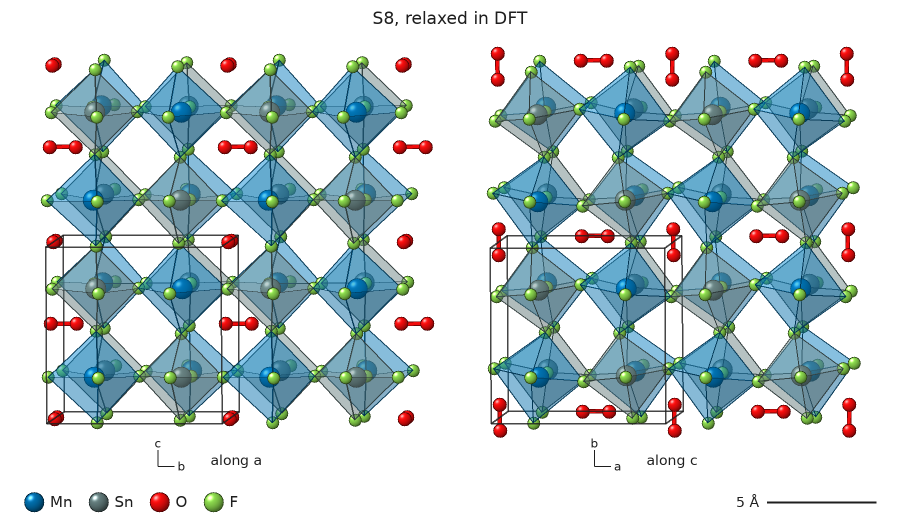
S8, relaxed in DFT, seen along a (left) and along c (right), with its conventional cell outlined. Polyhedra are drawn round Mn and Sn.

Volume 14.71 Å³/atom. Energy +8.1 meV/atom above DFT's lowest, where the learned potential had +7.5 above its own lowest of these.
On the final k-mesh, 3×3×3, the largest force is 0.015 eV/Å.
The gap is 1.88 eV, and the smallest direct one 2.05 eV.
The valence top lies at k = (0.000, 0.000, 0.000) in the calculated cell's axes in the up spin, and is 78% Mn d and 18% F p, 4-fold degenerate or nearly so. Its inverse masses along x, y and z, as a mean over those bands, are 0.34, 0.31 and 0.37 per electron mass.
The conduction bottom lies at k = (0.000, 0.333, 0.333) in the calculated cell's axes in the down spin, and is 92% O p and 4% F p. Its inverse masses along x, y and z are 0.02, 0.03 and 0.04 per electron mass.
The net moment's size is 24.00 μB for the 36 atoms, with O 0.86 and Mn 4.50 in the atoms' spheres.
The relaxation and the bands in r²SCAN+rVV10 took 7056 s on 16 CPU cores (AMD EPYC).
The density of states per eV and atom, smeared by 0.1 eV, against the energy in eV from the valence top. An orbital's share counts only what lies in the atoms' spheres. Energies with no states are left out. Columns: total, O p, F p, Mn d, Sn s, Sn p, Sn d, up, down.
-7.6: 0.10 0.06 0.02 0.00 0.00 0.00 0.00 0.01 0.09
-7.4: 0.37 0.11 0.15 0.00 0.00 0.02 0.00 0.18 0.19
-7.2: 0.53 0.01 0.34 0.01 0.00 0.06 0.00 0.34 0.19
-7.0: 0.89 0.02 0.59 0.03 0.00 0.10 0.00 0.53 0.36
-6.8: 1.07 0.04 0.72 0.02 0.00 0.12 0.00 0.45 0.62
-6.6: 0.59 0.02 0.40 0.00 0.00 0.07 0.00 0.14 0.45
-6.4: 0.32 0.11 0.12 0.00 0.00 0.01 0.00 0.01 0.31
-6.2: 0.27 0.12 0.08 0.00 0.00 0.00 0.00 0.00 0.27
-6.0: 0.06 0.01 0.04 0.00 0.00 0.00 0.00 0.05 0.01
-5.8: 0.13 0.00 0.09 0.01 0.00 0.00 0.01 0.12 0.01
-5.6: 0.47 0.00 0.33 0.03 0.00 0.00 0.03 0.40 0.07
-5.4: 1.12 0.01 0.80 0.04 0.00 0.00 0.06 0.84 0.28
-5.2: 1.49 0.01 1.08 0.04 0.00 0.00 0.07 0.68 0.82
-5.0: 1.42 0.02 1.04 0.03 0.00 0.00 0.05 0.58 0.85
-4.8: 1.16 0.02 0.86 0.02 0.00 0.00 0.02 0.56 0.60
-4.6: 1.69 0.03 1.29 0.02 0.00 0.00 0.02 0.99 0.70
-4.4: 2.19 0.03 1.72 0.02 0.00 0.00 0.02 1.13 1.05
-4.2: 2.48 0.03 1.99 0.01 0.00 0.00 0.01 1.12 1.35
-4.0: 1.71 0.04 1.39 0.01 0.00 0.00 0.01 0.71 1.00
-3.8: 1.31 0.02 1.09 0.00 0.00 0.00 0.00 0.53 0.78
-3.6: 0.32 0.00 0.27 0.00 0.00 0.00 0.00 0.07 0.25
-3.4: 0.01 0.00 0.01 0.00 0.00 0.00 0.00 0.00 0.01
-1.6: 0.07 0.03 0.01 0.03 0.00 0.00 0.00 0.07 0.00
-1.4: 0.79 0.17 0.06 0.47 0.00 0.00 0.00 0.79 0.00
-1.2: 1.18 0.18 0.09 0.80 0.00 0.00 0.00 1.18 0.00
-1.0: 0.19 0.05 0.01 0.10 0.00 0.00 0.00 0.19 0.00
-0.8: 0.06 0.00 0.00 0.05 0.00 0.00 0.00 0.06 0.00
-0.6: 0.21 0.00 0.02 0.17 0.01 0.00 0.00 0.21 0.00
-0.4: 0.21 0.00 0.02 0.16 0.00 0.00 0.00 0.21 0.00
-0.2: 0.46 0.00 0.06 0.36 0.00 0.01 0.00 0.46 0.00
0.0: 0.16 0.00 0.03 0.13 0.00 0.00 0.00 0.16 0.00
0.2: 0.01 0.00 0.00 0.01 0.00 0.00 0.00 0.01 0.00
1.8: 0.18 0.13 0.01 0.00 0.00 0.00 0.00 0.00 0.18
2.0: 0.35 0.26 0.01 0.00 0.00 0.00 0.00 0.00 0.35
2.2: 0.02 0.01 0.00 0.00 0.00 0.00 0.00 0.00 0.02
2.4: 0.02 0.00 0.00 0.00 0.00 0.00 0.00 0.02 0.00
2.6: 0.02 0.00 0.00 0.00 0.01 0.00 0.00 0.02 0.00
2.8: 0.07 0.00 0.01 0.00 0.02 0.00 0.00 0.05 0.02
3.0: 0.09 0.00 0.02 0.01 0.02 0.00 0.00 0.03 0.05
3.2: 0.17 0.00 0.03 0.02 0.05 0.00 0.00 0.02 0.15
3.4: 0.23 0.00 0.05 0.03 0.06 0.00 0.00 0.01 0.22
3.6: 0.21 0.00 0.05 0.02 0.06 0.00 0.00 0.11 0.09
3.8: 0.15 0.00 0.04 0.00 0.04 0.00 0.00 0.15 0.00
4.0: 0.05 0.00 0.02 0.00 0.01 0.00 0.00 0.05 0.00
4.2: 0.09 0.00 0.03 0.02 0.02 0.00 0.00 0.08 0.01
4.4: 0.73 0.00 0.03 0.59 0.01 0.00 0.00 0.02 0.71
4.6: 0.90 0.00 0.03 0.75 0.00 0.00 0.00 0.00 0.90
4.8: 0.03 0.00 0.00 0.02 0.00 0.00 0.00 0.00 0.03
5.2: 0.03 0.00 0.00 0.02 0.00 0.00 0.00 0.00 0.03
5.4: 0.42 0.00 0.02 0.35 0.00 0.01 0.00 0.00 0.42
5.6: 0.39 0.00 0.03 0.31 0.00 0.01 0.00 0.00 0.39
5.8: 0.15 0.00 0.01 0.10 0.00 0.00 0.00 0.00 0.15
6.0: 0.09 0.00 0.01 0.03 0.00 0.01 0.00 0.04 0.05
6.2: 0.13 0.00 0.02 0.03 0.00 0.01 0.00 0.08 0.05
6.4: 0.13 0.00 0.02 0.02 0.01 0.01 0.00 0.10 0.03
6.6: 0.15 0.00 0.02 0.00 0.01 0.01 0.00 0.12 0.03
6.8: 0.18 0.00 0.03 0.00 0.01 0.02 0.00 0.09 0.09
7.0: 0.21 0.00 0.03 0.00 0.01 0.01 0.00 0.09 0.11
7.2: 0.28 0.00 0.04 0.01 0.01 0.02 0.00 0.08 0.20
7.4: 0.16 0.00 0.02 0.00 0.00 0.01 0.00 0.06 0.10
7.6: 0.07 0.00 0.01 0.00 0.00 0.01 0.00 0.04 0.04
7.8: 0.22 0.00 0.03 0.00 0.00 0.02 0.00 0.17 0.05
8.0: 0.25 0.00 0.03 0.00 0.00 0.02 0.00 0.12 0.12
8.2: 0.31 0.00 0.04 0.00 0.00 0.04 0.00 0.17 0.15
8.4: 0.23 0.00 0.02 0.00 0.00 0.04 0.00 0.16 0.07
8.6: 0.26 0.00 0.03 0.00 0.00 0.05 0.00 0.12 0.13
8.8: 0.33 0.00 0.03 0.00 0.00 0.07 0.00 0.16 0.17
9.0: 0.36 0.00 0.04 0.00 0.00 0.07 0.00 0.21 0.15
9.2: 0.31 0.00 0.04 0.00 0.00 0.08 0.00 0.16 0.15
9.4: 0.38 0.01 0.05 0.01 0.00 0.09 0.00 0.16 0.23
9.6: 0.38 0.01 0.05 0.01 0.00 0.08 0.00 0.19 0.19
9.8: 0.35 0.01 0.04 0.00 0.00 0.07 0.00 0.20 0.15
10.0: 0.31 0.01 0.04 0.00 0.00 0.06 0.00 0.16 0.15
10.2: 0.34 0.01 0.04 0.00 0.00 0.06 0.00 0.16 0.17
10.4: 0.27 0.02 0.03 0.00 0.00 0.04 0.00 0.15 0.13
10.6: 0.24 0.02 0.03 0.00 0.00 0.04 0.00 0.14 0.10
10.8: 0.20 0.01 0.03 0.00 0.00 0.04 0.00 0.13 0.07
11.0: 0.22 0.01 0.03 0.00 0.00 0.03 0.00 0.12 0.10

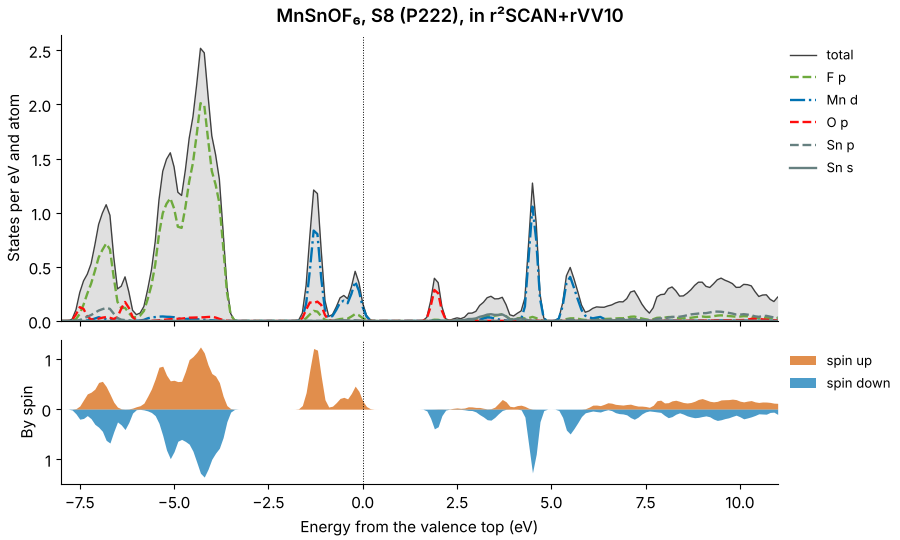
Density of states of S8, smeared by 0.1 eV. The gap on the k-mesh is 1.88 eV. The valence top has most weight on Mn d, and the conduction bottom on O p. No bands along a path were calculated for this cell of 36 atoms.

S9, an ordered state, has 36 atoms in the cell that was calculated.
Its relaxation, from the learned potential's structure, with the volume in Å³/atom, the pressure in GPa, the largest force in eV/Å and the energy in meV/atom above the last step's:
14.806 +1.61 0.496 +3.39
14.512 +2.44 0.487 +4.57
14.883 -0.69 0.054 +0.16
14.677 +0.53 0.080 +0.51
14.778 +0.24 0.004 +0.15
14.809 +0.20 0.004 +0.07
14.872 -0.19 0.003 +0.08
14.840 -0.03 0.001 0.00
Relaxed:
P42/nnm (origin choice 1); a 8.118, b 8.118, c 8.107, α 90.0, β 90.0, γ 90.0
Mn 4e 0.250 0.250 0.250
Sn 4f 0.750 0.750 0.750
O 4g 0.500 0.500 0.574
F 16n 0.992 0.256 0.277
F 8m 0.232 0.232 0.993
Mn has 6 F at 2.10 Å; Sn has 6 F at 1.98 Å; O–O contacts of 1.20 Å.
By those neighbours, no two Mn share an anion; no two Sn share an anion. All the bonds between cations and anions together form isolated groups and a three-dimensional network.

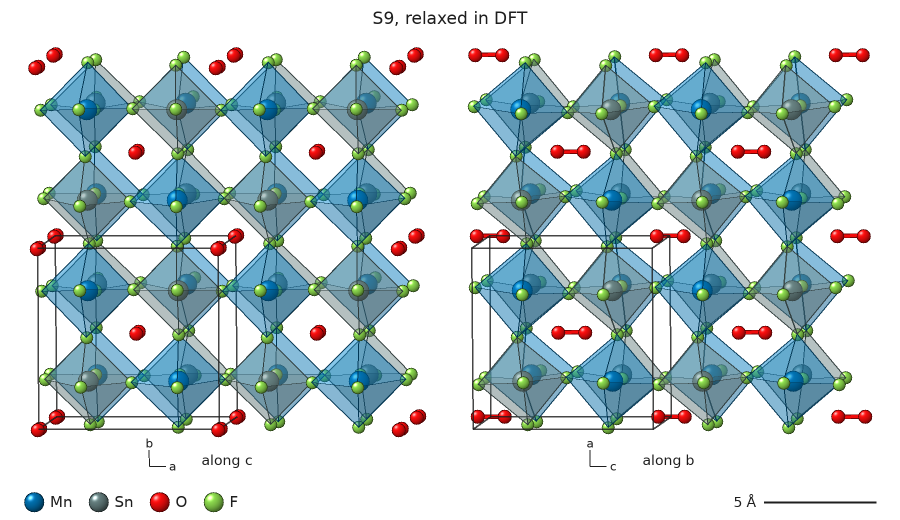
S9, relaxed in DFT, seen along c (left) and along b (right), with its conventional cell outlined. Polyhedra are drawn round Mn and Sn.

Volume 14.84 Å³/atom. Energy +8.6 meV/atom above DFT's lowest, where the learned potential had +7.8 above its own lowest of these.
On the final k-mesh, 3×3×3, the largest force is 0.009 eV/Å.
The gap is 1.89 eV, and the smallest direct one 2.03 eV.
The valence top lies at k = (0.000, 0.000, 0.000) in the calculated cell's axes in the up spin, and is 78% Mn d and 18% F p, 3-fold degenerate or nearly so. Its inverse masses along x, y and z, as a mean over those bands, are 0.25, 0.25 and 0.64 per electron mass.
The conduction bottom lies at k = (0.333, 0.333, 0.333) in the calculated cell's axes in the down spin, and is 92% O p and 4% F p, 2-fold degenerate or nearly so. Its inverse masses along x, y and z, as a mean over those bands, are 0.03, 0.03 and 0.01 per electron mass.
The net moment's size is 24.00 μB for the 36 atoms, with O 0.86 and Mn 4.50 in the atoms' spheres.
The relaxation and the bands in r²SCAN+rVV10 took 8806 s on 16 CPU cores (Intel(R) Xeon(R) Processor).
The density of states per eV and atom, smeared by 0.1 eV, against the energy in eV from the valence top. An orbital's share counts only what lies in the atoms' spheres. Energies with no states are left out. Columns: total, O p, F p, Mn d, Sn s, Sn p, Sn d, up, down.
-7.6: 0.12 0.07 0.02 0.00 0.00 0.00 0.00 0.02 0.11
-7.4: 0.38 0.11 0.16 0.00 0.00 0.03 0.00 0.20 0.18
-7.2: 0.55 0.01 0.36 0.01 0.00 0.06 0.00 0.36 0.19
-7.0: 0.86 0.02 0.57 0.03 0.00 0.09 0.00 0.50 0.36
-6.8: 1.11 0.04 0.74 0.02 0.00 0.12 0.00 0.45 0.66
-6.6: 0.56 0.03 0.36 0.00 0.00 0.06 0.00 0.14 0.42
-6.4: 0.32 0.12 0.11 0.00 0.00 0.01 0.00 0.01 0.31
-6.2: 0.25 0.10 0.08 0.00 0.00 0.01 0.00 0.00 0.24
-6.0: 0.06 0.01 0.04 0.00 0.00 0.00 0.00 0.05 0.02
-5.8: 0.13 0.00 0.09 0.01 0.00 0.00 0.01 0.11 0.01
-5.6: 0.48 0.00 0.33 0.03 0.00 0.00 0.03 0.41 0.07
-5.4: 1.10 0.01 0.79 0.04 0.00 0.00 0.06 0.81 0.28
-5.2: 1.53 0.01 1.11 0.04 0.00 0.00 0.07 0.74 0.79
-5.0: 1.45 0.02 1.06 0.03 0.00 0.00 0.05 0.55 0.90
-4.8: 1.12 0.02 0.83 0.02 0.00 0.00 0.02 0.51 0.62
-4.6: 1.59 0.03 1.22 0.02 0.00 0.00 0.02 1.00 0.59
-4.4: 2.38 0.04 1.88 0.02 0.00 0.00 0.02 1.22 1.16
-4.2: 2.44 0.04 1.96 0.01 0.00 0.00 0.01 1.07 1.36
-4.0: 1.64 0.04 1.33 0.01 0.00 0.00 0.00 0.69 0.95
-3.8: 1.34 0.02 1.12 0.00 0.00 0.00 0.00 0.54 0.80
-3.6: 0.29 0.00 0.25 0.00 0.00 0.00 0.00 0.06 0.23
-3.4: 0.01 0.00 0.01 0.00 0.00 0.00 0.00 0.00 0.01
-1.6: 0.09 0.03 0.01 0.03 0.00 0.00 0.00 0.09 0.00
-1.4: 0.82 0.20 0.06 0.47 0.00 0.00 0.00 0.82 0.00
-1.2: 1.20 0.17 0.09 0.83 0.00 0.00 0.00 1.20 0.00
-1.0: 0.13 0.03 0.01 0.08 0.00 0.00 0.00 0.13 0.00
-0.8: 0.07 0.00 0.01 0.06 0.00 0.00 0.00 0.07 0.00
-0.6: 0.22 0.00 0.02 0.17 0.01 0.00 0.00 0.22 0.00
-0.4: 0.19 0.00 0.02 0.15 0.00 0.00 0.00 0.19 0.00
-0.2: 0.46 0.00 0.06 0.36 0.00 0.01 0.00 0.46 0.00
0.0: 0.15 0.00 0.03 0.12 0.00 0.00 0.00 0.15 0.00
0.2: 0.01 0.00 0.00 0.01 0.00 0.00 0.00 0.01 0.00
1.8: 0.26 0.19 0.01 0.00 0.00 0.00 0.00 0.00 0.26
2.0: 0.28 0.20 0.01 0.00 0.00 0.00 0.00 0.00 0.28
2.2: 0.01 0.00 0.00 0.00 0.00 0.00 0.00 0.00 0.01
2.4: 0.02 0.00 0.00 0.00 0.01 0.00 0.00 0.02 0.00
2.6: 0.02 0.00 0.00 0.00 0.01 0.00 0.00 0.02 0.01
2.8: 0.08 0.00 0.01 0.00 0.02 0.00 0.00 0.05 0.03
3.0: 0.10 0.00 0.02 0.01 0.03 0.00 0.00 0.04 0.07
3.2: 0.18 0.00 0.04 0.03 0.05 0.00 0.00 0.01 0.17
3.4: 0.22 0.00 0.05 0.03 0.06 0.00 0.00 0.01 0.21
3.6: 0.21 0.00 0.06 0.01 0.06 0.00 0.00 0.13 0.08
3.8: 0.13 0.00 0.04 0.00 0.04 0.00 0.00 0.13 0.00
4.0: 0.05 0.00 0.02 0.00 0.01 0.00 0.00 0.05 0.00
4.2: 0.10 0.00 0.03 0.02 0.02 0.00 0.00 0.08 0.02
4.4: 0.81 0.00 0.03 0.66 0.00 0.00 0.00 0.02 0.80
4.6: 0.82 0.00 0.02 0.68 0.00 0.00 0.00 0.00 0.82
4.8: 0.02 0.00 0.00 0.02 0.00 0.00 0.00 0.00 0.02
5.2: 0.03 0.00 0.00 0.03 0.00 0.00 0.00 0.00 0.03
5.4: 0.43 0.00 0.02 0.36 0.00 0.01 0.00 0.00 0.43
5.6: 0.38 0.00 0.02 0.30 0.00 0.01 0.00 0.00 0.38
5.8: 0.14 0.00 0.01 0.10 0.00 0.00 0.00 0.00 0.14
6.0: 0.10 0.00 0.01 0.03 0.00 0.01 0.00 0.05 0.05
6.2: 0.11 0.00 0.02 0.03 0.00 0.01 0.00 0.07 0.05
6.4: 0.11 0.00 0.02 0.02 0.00 0.01 0.00 0.08 0.04
6.6: 0.19 0.00 0.03 0.00 0.01 0.02 0.00 0.14 0.05
6.8: 0.16 0.00 0.02 0.00 0.01 0.01 0.00 0.09 0.07
7.0: 0.18 0.00 0.03 0.00 0.01 0.01 0.00 0.09 0.09
7.2: 0.28 0.00 0.04 0.01 0.01 0.02 0.00 0.06 0.22
7.4: 0.14 0.00 0.02 0.00 0.00 0.01 0.00 0.05 0.09
7.6: 0.13 0.00 0.02 0.00 0.00 0.01 0.00 0.10 0.03
7.8: 0.30 0.00 0.04 0.00 0.00 0.02 0.00 0.18 0.12
8.0: 0.34 0.00 0.04 0.00 0.00 0.03 0.00 0.15 0.19
8.2: 0.19 0.00 0.02 0.00 0.00 0.03 0.00 0.09 0.10
8.4: 0.22 0.00 0.02 0.00 0.00 0.04 0.00 0.13 0.09
8.6: 0.25 0.00 0.03 0.00 0.00 0.05 0.00 0.18 0.07
8.8: 0.30 0.00 0.03 0.00 0.00 0.06 0.00 0.19 0.12
9.0: 0.35 0.00 0.04 0.00 0.00 0.08 0.00 0.16 0.19
9.2: 0.37 0.00 0.05 0.00 0.00 0.09 0.00 0.19 0.18
9.4: 0.37 0.01 0.05 0.01 0.00 0.08 0.00 0.17 0.19
9.6: 0.41 0.01 0.05 0.01 0.00 0.09 0.00 0.16 0.25
9.8: 0.34 0.01 0.04 0.00 0.00 0.07 0.00 0.20 0.14
10.0: 0.30 0.01 0.04 0.00 0.00 0.06 0.00 0.15 0.15
10.2: 0.37 0.01 0.05 0.00 0.01 0.06 0.00 0.17 0.20
10.4: 0.15 0.01 0.02 0.00 0.00 0.02 0.00 0.09 0.06
10.6: 0.22 0.01 0.03 0.00 0.00 0.04 0.00 0.10 0.11
10.8: 0.21 0.01 0.03 0.00 0.00 0.04 0.00 0.14 0.07
11.0: 0.25 0.01 0.03 0.00 0.00 0.03 0.00 0.14 0.10

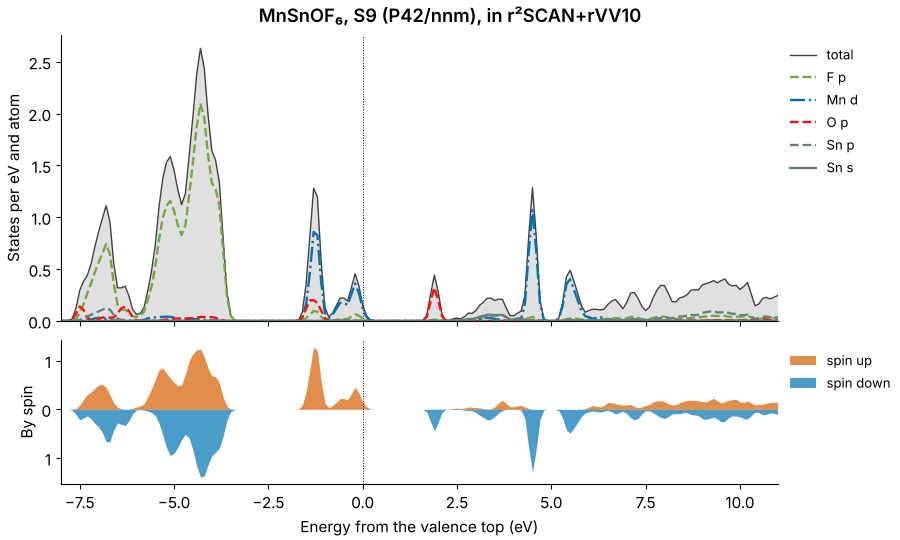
Density of states of S9, smeared by 0.1 eV. The gap on the k-mesh is 1.89 eV. The valence top has most weight on Mn d, and the conduction bottom on O p. No bands along a path were calculated for this cell of 36 atoms.

S97, an ordered state, has 18 atoms in the cell that was calculated.
Relaxed:
P1; a 6.442, b 6.479, c 7.981, α 90.0, β 89.8, γ 60.7
Mn 0.740 0.621 0.250
Mn 0.380 0.258 0.747
Sn 0.671 0.679 0.754
Sn 0.320 0.329 0.245
O 0.095 0.896 0.495
O 0.924 0.091 0.507
F 0.051 0.658 0.233
F 0.376 0.327 0.002
F 0.342 0.949 0.747
F 0.731 0.950 0.779
F 0.010 0.445 0.777
F 0.719 0.678 0.509
F 0.553 0.990 0.245
F 0.546 0.447 0.285
F 0.298 0.309 0.492
F 0.644 0.649 0.999
F 0.552 0.455 0.716
F 0.047 0.271 0.218
Mn has 6 F at 2.07–2.18 Å; Sn has 6 F at 1.96–1.98 Å; O–O contacts of 1.21 Å.
By those neighbours, no two Mn share an anion; no two Sn share an anion. All the bonds between cations and anions together form isolated groups and a three-dimensional network.
Volume 16.13 Å³/atom. Energy +26.9 meV/atom above DFT's lowest, where the learned potential had +20.8 above its own lowest of these.
On the final k-mesh, 4×4×3, the largest force is 0.018 eV/Å.
The gap is 2.36 eV, and direct to within 0.005 eV.
The valence top lies at Γ in the up spin, and is 79% Mn d and 18% F p. Its inverse masses along x, y and z are 0.03, 0.05 and 0.58 per electron mass.
The conduction bottom lies at Γ in the up spin, and is 42% Sn s, 25% F p, 19% F s and 10% Mn s. Its inverse masses along x, y and z are 1.54, 1.53 and 1.58 per electron mass.
The net moment's size is 12.00 μB for the 18 atoms, with O 0.86 to 0.87 and Mn 4.49 in the atoms' spheres.
The relaxation and the bands in r²SCAN+rVV10 took 5204 s on 16 CPU cores (AMD EPYC).
